# The electronic structure of CsRbAgBrF2, state by state

The nominal charges in CsRbAgBrF2 are Cs +1, Rb +1, Ag +1, Br -1 and F -1. A search with a learned interatomic potential found its low states, of which a few were chosen to stand for the rest. The states were relaxed in DFT (VASP 6.6.1, r²SCAN+rVV10, PAW, a cutoff of 600 eV, no spin-orbit coupling and no U), keeping their symmetry. They were picked by the potential's energies, as the lowest states of the close polymorphs and of some unlike ones, with samples of the orderings, so some low states are left out. The relaxations used a coarser k-mesh than the final energies and bands. A structure is given by its space group, its conventional cell in Å and degrees, and one atom of each site, with its Wyckoff position and fractional coordinates. Wave vectors and meshes refer to the primitive cell that was calculated, which isn't always the one printed. An atom's neighbours are those within 1.2 times the distance of its nearest, with each distance scaled by the two atoms' covalent radii, and any within the sum of those radii.

F1-100, an ordering of polymorph F1, has 36 atoms in the cell that was calculated.
Its relaxation, from the learned potential's structure, with the volume in Å³/atom, the pressure in GPa, the largest force in eV/Å and the energy in meV/atom above the last step's:
24.887 +0.73 0.542 +12.24
24.392 +1.25 0.543 +12.94
24.894 +0.31 0.216 +2.00
24.974 0.00 0.031 0.00
Relaxed:
P1; a 7.862, b 10.882, c 11.384, α 107.7, β 102.1, γ 93.5
Cs 0.856 0.853 0.559
Cs 0.258 0.760 0.780
Cs 0.185 0.187 0.560
Cs 0.238 0.237 0.217
Cs 0.981 0.478 0.438
Cs 0.928 0.428 0.784
Rb 0.316 0.816 0.440
Rb 0.908 0.906 0.219
Rb 0.645 0.144 0.445
Rb 0.595 0.095 0.782
Rb 0.518 0.519 0.555
Rb 0.573 0.577 0.220
Ag 0.064 0.558 0.182
Ag 0.110 0.106 0.820
Ag 0.403 0.899 0.181
Ag 0.451 0.443 0.817
Ag 0.718 0.227 0.185
Ag 0.757 0.768 0.815
Br 0.187 0.687 0.054
Br 0.970 0.983 0.947
Br 0.516 0.015 0.040
Br 0.326 0.318 0.950
Br 0.843 0.351 0.052
Br 0.655 0.655 0.964
F 0.953 0.703 0.338
F 0.295 0.542 0.344
F 0.546 0.798 0.652
F 0.233 0.973 0.661
F 0.282 0.025 0.343
F 0.615 0.864 0.340
F 0.877 0.135 0.663
F 0.556 0.304 0.654
F 0.610 0.361 0.348
F 0.929 0.182 0.340
F 0.233 0.474 0.656
F 0.870 0.628 0.656
Cs has 7 or 8 Br/F at 2.84–4.11 Å; Rb has 6 to 8 Br/F at 2.73–4.06 Å; Ag has 3 or 4 Br/F at 2.33–2.62 Å (uncounted ones from 2.39).
By those neighbours, the Cs polyhedra share corners, edges and faces with one another and form a three-dimensional network; the Rb polyhedra share corners, edges and faces with one another and form a three-dimensional network; the Ag polyhedra share corners with one another and form chains. All the bonds between cations and anions together form a three-dimensional network.

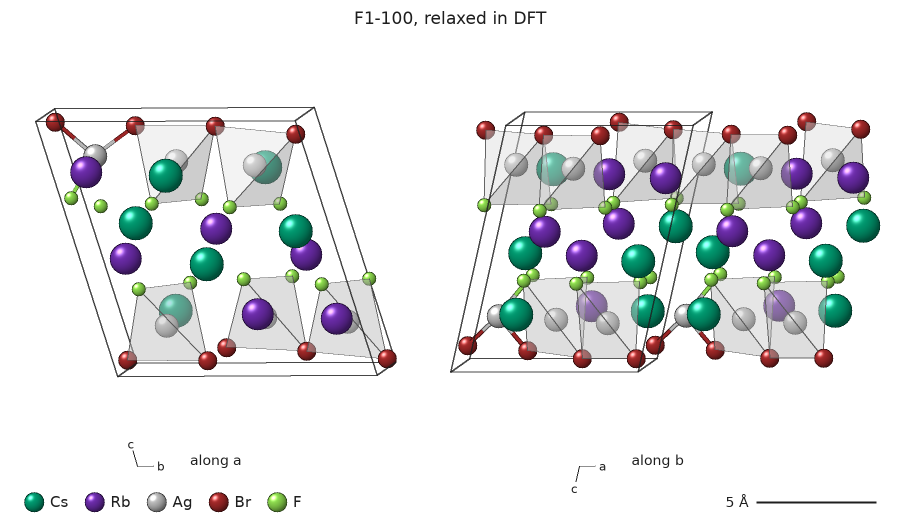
F1-100, relaxed in DFT, seen along a (left) and along b (right), with its conventional cell outlined. Polyhedra are drawn round Ag where four to nine neighbours enclose it, and the bonds of Cs and Rb are left out.

Volume 24.97 Å³/atom. Energy +14.3 meV/atom above DFT's lowest, where the learned potential had +14.8 above its own lowest of these.
On the final k-mesh, 3×3×2, the largest force is 0.032 eV/Å.
The gap is 2.89 eV, and direct.
The valence top lies at k = (0.000, 0.000, 0.000) in the calculated cell's axes, and is 54% Ag d, 40% Br p and 4% F p. Its inverse masses along x, y and z are 0.92, 1.89 and 0.08 per electron mass.
The conduction bottom lies at k = (0.000, 0.000, 0.000) in the calculated cell's axes, and is 25% Ag s, 19% Br s, 18% Cs s, 17% Rb s and 7% Br p. Its inverse masses along x, y and z are 2.44, 2.76 and 2.19 per electron mass.
The relaxation and the bands in r²SCAN+rVV10 took 3317 s on 60 CPU cores (Intel(R) Xeon(R) Processor).
In our DFT code, on that code's own k-mesh, r²SCAN without rVV10 gives a gap of 2.96 eV and the hybrid with 35.6% exact exchange 5.67 eV. That share is 1/ε∞, with ε∞ = 2.81 from r²SCAN's linear response for a separately relaxed structure of the compound. Adding the shift gives 5.60 eV.
The density of states per eV and atom, smeared by 0.1 eV, against the energy in eV from the valence top. An orbital's share counts only what lies in the atoms' spheres. Energies with no states are left out. Columns: total, Br p, Cs p, Cs d, Rb d, Ag d, F p.
-8.0: 0.01 0.00 0.01 0.00 0.00 0.00 0.00
-7.8: 0.28 0.00 0.21 0.00 0.00 0.00 0.01
-7.6: 0.78 0.00 0.60 0.00 0.00 0.00 0.02
-7.4: 1.19 0.00 0.95 0.00 0.00 0.00 0.03
-7.2: 1.40 0.00 1.14 0.00 0.00 0.00 0.03
-7.0: 1.14 0.00 0.96 0.00 0.00 0.00 0.02
-6.8: 0.22 0.00 0.19 0.00 0.00 0.00 0.00
-4.2: 0.01 0.00 0.00 0.00 0.00 0.00 0.00
-4.0: 0.50 0.15 0.00 0.00 0.00 0.10 0.05
-3.8: 1.15 0.29 0.01 0.00 0.00 0.31 0.14
-3.6: 2.00 0.18 0.02 0.00 0.00 0.53 0.74
-3.4: 1.73 0.11 0.02 0.00 0.00 0.37 0.77
-3.2: 1.24 0.12 0.02 0.00 0.00 0.21 0.52
-3.0: 2.14 0.15 0.04 0.01 0.01 0.42 0.96
-2.8: 1.98 0.17 0.05 0.01 0.01 0.28 0.96
-2.6: 2.11 0.16 0.07 0.01 0.01 0.14 1.23
-2.4: 1.36 0.12 0.04 0.00 0.00 0.11 0.76
-2.2: 0.56 0.08 0.01 0.00 0.00 0.11 0.22
-2.0: 0.34 0.03 0.00 0.00 0.00 0.18 0.06
-1.8: 1.31 0.03 0.01 0.00 0.00 0.85 0.23
-1.6: 1.12 0.06 0.00 0.00 0.00 0.68 0.18
-1.4: 0.84 0.10 0.00 0.00 0.00 0.45 0.10
-1.2: 0.82 0.09 0.00 0.00 0.00 0.44 0.12
-1.0: 0.92 0.13 0.01 0.00 0.00 0.48 0.12
-0.8: 1.22 0.25 0.00 0.00 0.00 0.59 0.14
-0.6: 1.15 0.24 0.00 0.00 0.00 0.56 0.13
-0.4: 0.46 0.11 0.00 0.00 0.00 0.22 0.03
-0.2: 0.29 0.08 0.00 0.00 0.00 0.13 0.01
0.0: 0.08 0.02 0.00 0.00 0.00 0.03 0.00
2.8: 0.01 0.00 0.00 0.00 0.00 0.00 0.00
3.0: 0.01 0.00 0.00 0.00 0.00 0.00 0.00
3.2: 0.03 0.00 0.00 0.00 0.00 0.00 0.00
3.4: 0.05 0.00 0.00 0.00 0.00 0.00 0.00
3.6: 0.07 0.00 0.00 0.00 0.00 0.00 0.00
3.8: 0.07 0.01 0.00 0.00 0.00 0.00 0.00
4.0: 0.16 0.01 0.00 0.00 0.00 0.00 0.01
4.2: 0.22 0.02 0.00 0.01 0.00 0.00 0.01
4.4: 0.17 0.02 0.00 0.01 0.00 0.00 0.01
4.6: 0.33 0.03 0.00 0.01 0.01 0.00 0.02
4.8: 0.36 0.03 0.00 0.02 0.01 0.00 0.02
5.0: 0.22 0.01 0.00 0.01 0.01 0.00 0.01
5.2: 0.28 0.01 0.01 0.03 0.01 0.00 0.01
5.4: 0.41 0.01 0.01 0.05 0.02 0.00 0.01
5.6: 0.54 0.01 0.01 0.06 0.02 0.01 0.02
5.8: 0.64 0.01 0.01 0.06 0.03 0.01 0.02
6.0: 0.66 0.01 0.01 0.06 0.04 0.01 0.02
6.2: 0.54 0.01 0.01 0.06 0.03 0.01 0.01
6.4: 0.63 0.02 0.01 0.09 0.04 0.01 0.01
6.6: 0.57 0.02 0.01 0.08 0.03 0.01 0.02
6.8: 0.52 0.01 0.01 0.08 0.03 0.01 0.01
7.0: 0.62 0.02 0.01 0.10 0.04 0.01 0.02
7.2: 0.63 0.02 0.01 0.10 0.05 0.01 0.02
7.4: 0.74 0.02 0.01 0.12 0.06 0.01 0.02
7.6: 0.74 0.02 0.01 0.12 0.07 0.01 0.02
7.8: 0.78 0.02 0.01 0.13 0.08 0.01 0.02
8.0: 0.75 0.02 0.01 0.12 0.09 0.01 0.02
8.2: 0.77 0.02 0.01 0.13 0.10 0.01 0.02
8.4: 0.74 0.02 0.01 0.12 0.10 0.01 0.02
8.6: 0.82 0.03 0.01 0.12 0.12 0.01 0.02

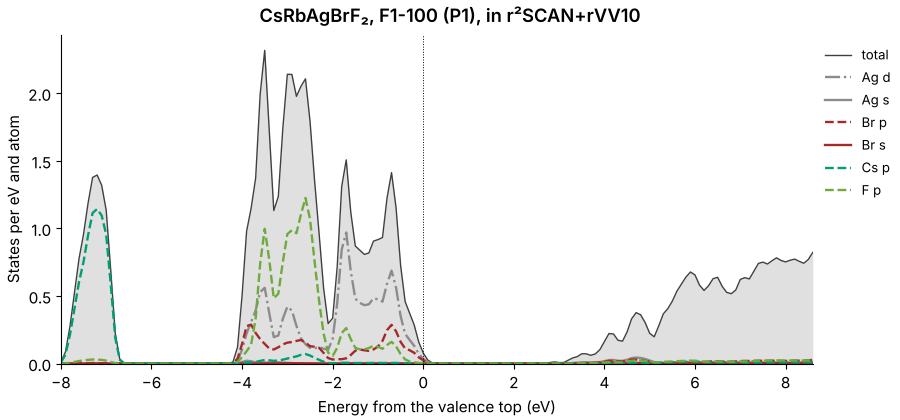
Density of states of F1-100, smeared by 0.1 eV. The gap on the k-mesh is 2.89 eV. The valence top has most weight on Ag d, and the conduction bottom on Ag s. No bands along a path were calculated for this cell of 36 atoms.

F1-3, an ordering of polymorph F1, has 36 atoms in the cell that was calculated.
Its relaxation, from the learned potential's structure, with the volume in Å³/atom, the pressure in GPa, the largest force in eV/Å and the energy in meV/atom above the last step's:
24.937 +0.15 0.057 +0.35
25.438 -0.30 0.052 +0.99
24.946 +0.01 0.014 0.00
Relaxed:
P1; a 7.873, b 10.909, c 11.341, α 107.7, β 102.2, γ 93.6
Cs 0.989 0.741 0.220
Cs 0.010 0.258 0.778
Cs 0.323 0.073 0.223
Cs 0.940 0.688 0.560
Cs 0.342 0.591 0.776
Cs 0.660 0.408 0.224
Rb 0.269 0.020 0.557
Rb 0.399 0.648 0.441
Rb 0.677 0.929 0.777
Rb 0.601 0.350 0.558
Rb 0.730 0.981 0.445
Rb 0.064 0.312 0.442
Ag 0.476 0.734 0.183
Ag 0.195 0.939 0.814
Ag 0.810 0.062 0.189
Ag 0.520 0.270 0.811
Ag 0.150 0.389 0.184
Ag 0.851 0.601 0.812
Br 0.407 0.149 0.950
Br 0.268 0.518 0.053
Br 0.731 0.481 0.948
Br 0.598 0.852 0.045
Br 0.057 0.817 0.942
Br 0.932 0.180 0.050
F 0.691 0.704 0.344
F 0.370 0.865 0.350
F 0.320 0.814 0.655
F 0.970 0.971 0.655
F 0.027 0.035 0.352
F 0.705 0.197 0.353
F 0.626 0.128 0.651
F 0.305 0.296 0.646
F 0.364 0.369 0.353
F 0.042 0.527 0.345
F 0.958 0.460 0.650
F 0.630 0.630 0.651
Cs has 7 or 8 Br/F at 2.84–4.01 Å; Rb has 6 or 8 Br/F at 2.72–3.70 Å; Ag has 3 or 4 Br/F at 2.34–2.61 Å (uncounted ones from 2.37).
By those neighbours, the Cs polyhedra share corners, edges and faces with one another and form a three-dimensional network; the Rb polyhedra share corners and edges with one another and form sheets; the Ag polyhedra share corners with one another and form chains. All the bonds between cations and anions together form a three-dimensional network.

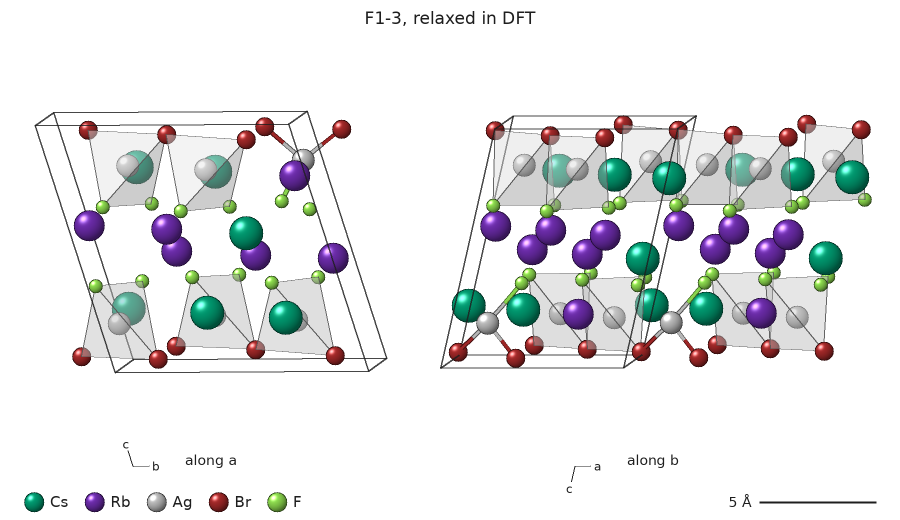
F1-3, relaxed in DFT, seen along a (left) and along b (right), with its conventional cell outlined. Polyhedra are drawn round Ag where four to nine neighbours enclose it, and the bonds of Cs and Rb are left out.

Volume 24.95 Å³/atom. Energy +5.1 meV/atom above DFT's lowest, where the learned potential had +5.2 above its own lowest of these.
On the final k-mesh, 3×3×2, the largest force is 0.015 eV/Å.
The gap is 2.92 eV, and direct.
The valence top lies at k = (0.000, 0.000, 0.000) in the calculated cell's axes, and is 54% Ag d, 40% Br p and 4% F p. Its inverse masses along x, y and z are 0.93, 1.93 and 0.08 per electron mass.
The conduction bottom lies at k = (0.000, 0.000, 0.000) in the calculated cell's axes, and is 26% Ag s, 19% Cs s, 19% Br s, 16% Rb s and 7% Br p. Its inverse masses along x, y and z are 2.42, 2.78 and 2.15 per electron mass.
The relaxation and the bands in r²SCAN+rVV10 took 46.88 CPU core-hours.
In our DFT code, on that code's own k-mesh, r²SCAN without rVV10 gives a gap of 2.99 eV and the hybrid with 35.6% exact exchange 5.71 eV. That share is 1/ε∞, with ε∞ = 2.81 from r²SCAN's linear response for a separately relaxed structure of the compound. Adding the shift gives 5.64 eV.
The density of states per eV and atom, smeared by 0.1 eV, against the energy in eV from the valence top. An orbital's share counts only what lies in the atoms' spheres. Energies with no states are left out. Columns: total, F p, Br p, Ag d, Cs p, Cs d.
-7.8: 0.04 0.00 0.00 0.00 0.03 0.00
-7.6: 0.55 0.01 0.00 0.00 0.43 0.00
-7.4: 1.95 0.02 0.01 0.00 1.58 0.00
-7.2: 1.45 0.02 0.00 0.00 1.20 0.00
-7.0: 0.88 0.01 0.00 0.00 0.75 0.00
-6.8: 0.12 0.00 0.00 0.00 0.10 0.00
-4.2: 0.01 0.00 0.00 0.00 0.00 0.00
-4.0: 0.43 0.04 0.12 0.09 0.00 0.00
-3.8: 1.16 0.12 0.30 0.31 0.01 0.00
-3.6: 1.91 0.71 0.17 0.53 0.01 0.00
-3.4: 1.82 0.81 0.11 0.40 0.01 0.00
-3.2: 1.10 0.44 0.12 0.18 0.01 0.00
-3.0: 2.07 0.90 0.16 0.43 0.03 0.01
-2.8: 2.02 0.96 0.16 0.34 0.05 0.01
-2.6: 1.93 1.09 0.17 0.12 0.06 0.01
-2.4: 1.66 1.00 0.13 0.11 0.04 0.00
-2.2: 0.64 0.27 0.09 0.11 0.01 0.00
-2.0: 0.30 0.05 0.03 0.16 0.00 0.00
-1.8: 1.20 0.21 0.03 0.77 0.00 0.00
-1.6: 1.22 0.20 0.06 0.75 0.00 0.00
-1.4: 0.84 0.11 0.11 0.45 0.00 0.00
-1.2: 0.80 0.11 0.09 0.42 0.00 0.00
-1.0: 0.92 0.13 0.12 0.48 0.00 0.00
-0.8: 1.22 0.14 0.24 0.59 0.00 0.00
-0.6: 1.22 0.14 0.25 0.60 0.00 0.00
-0.4: 0.43 0.03 0.10 0.21 0.00 0.00
-0.2: 0.30 0.01 0.08 0.14 0.00 0.00
0.0: 0.08 0.00 0.02 0.04 0.00 0.00
2.8: 0.01 0.00 0.00 0.00 0.00 0.00
3.0: 0.01 0.00 0.00 0.00 0.00 0.00
3.2: 0.02 0.00 0.00 0.00 0.00 0.00
3.4: 0.05 0.00 0.00 0.00 0.00 0.00
3.6: 0.08 0.00 0.00 0.00 0.00 0.00
3.8: 0.07 0.00 0.00 0.00 0.00 0.00
4.0: 0.17 0.01 0.01 0.00 0.00 0.00
4.2: 0.23 0.01 0.02 0.00 0.00 0.01
4.4: 0.14 0.01 0.01 0.00 0.00 0.00
4.6: 0.29 0.02 0.03 0.00 0.00 0.01
4.8: 0.35 0.02 0.03 0.00 0.00 0.02
5.0: 0.23 0.01 0.02 0.00 0.00 0.01
5.2: 0.11 0.01 0.00 0.00 0.00 0.01
5.4: 0.27 0.01 0.00 0.00 0.00 0.03
5.6: 0.61 0.02 0.01 0.01 0.01 0.07
5.8: 0.69 0.02 0.01 0.01 0.01 0.08
6.0: 0.78 0.03 0.01 0.01 0.01 0.09

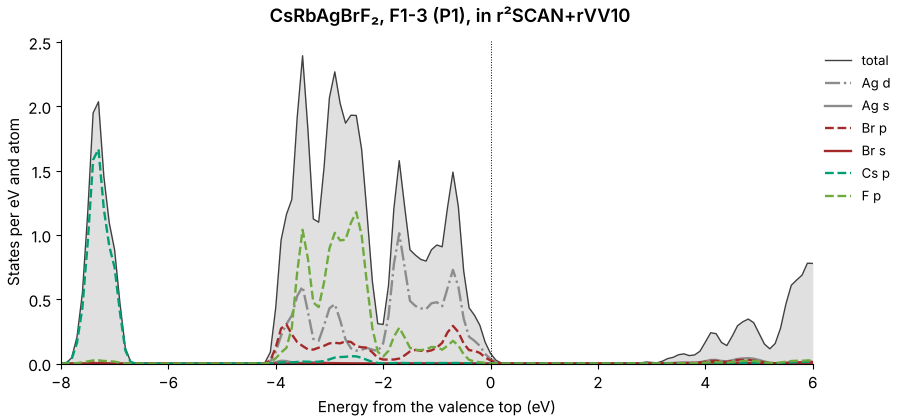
Density of states of F1-3, smeared by 0.1 eV. The gap on the k-mesh is 2.92 eV. The valence top has most weight on Ag d, and the conduction bottom on Ag s. No bands along a path were calculated for this cell of 36 atoms.

F1-32, an ordering of polymorph F1, has 36 atoms in the cell that was calculated.
Its relaxation, from the learned potential's structure, with the volume in Å³/atom, the pressure in GPa, the largest force in eV/Å and the energy in meV/atom above the last step's:
24.973 +0.18 0.058 +0.33
25.475 -0.30 0.064 +0.98
25.009 -0.04 0.012 0.00
Relaxed:
P1; a 7.863, b 10.920, c 11.370, α 107.8, β 102.1, γ 93.7
Cs 0.676 0.927 0.782
Cs 0.603 0.353 0.561
Cs 0.728 0.979 0.439
Cs 0.327 0.076 0.222
Cs 0.345 0.595 0.779
Cs 0.655 0.408 0.217
Rb 0.269 0.017 0.560
Rb 0.397 0.647 0.443
Rb 0.989 0.736 0.221
Rb 0.009 0.256 0.778
Rb 0.936 0.688 0.553
Rb 0.066 0.316 0.443
Ag 0.466 0.724 0.184
Ag 0.185 0.930 0.815
Ag 0.827 0.062 0.183
Ag 0.514 0.277 0.818
Ag 0.140 0.399 0.186
Ag 0.862 0.609 0.811
Br 0.390 0.148 0.946
Br 0.259 0.512 0.043
Br 0.742 0.482 0.944
Br 0.612 0.848 0.060
Br 0.071 0.817 0.959
Br 0.933 0.186 0.046
F 0.695 0.696 0.343
F 0.347 0.851 0.344
F 0.293 0.800 0.649
F 0.978 0.971 0.657
F 0.040 0.036 0.348
F 0.712 0.203 0.341
F 0.633 0.136 0.662
F 0.284 0.290 0.655
F 0.356 0.371 0.347
F 0.039 0.539 0.348
F 0.973 0.474 0.650
F 0.645 0.640 0.650
Cs has 7 or 8 Br/F at 2.84–4.03 Å; Rb has 6 to 8 Br/F at 2.72–4.06 Å; Ag has 3 or 4 Br/F at 2.33–2.61 Å (uncounted ones from 2.38).
By those neighbours, the Cs polyhedra share corners, edges and faces with one another and form a three-dimensional network; the Rb polyhedra share corners, edges and faces with one another and form a three-dimensional network; the Ag polyhedra share corners with one another and form chains. All the bonds between cations and anions together form a three-dimensional network.

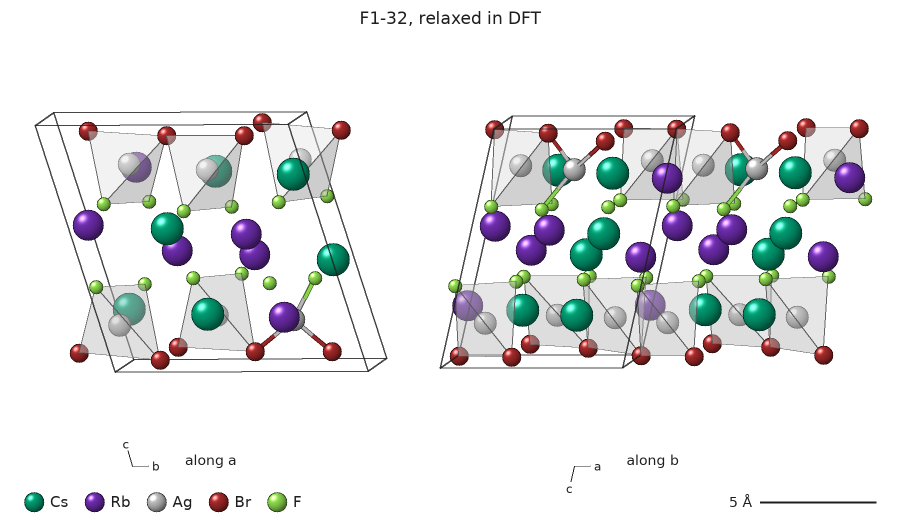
F1-32, relaxed in DFT, seen along a (left) and along b (right), with its conventional cell outlined. Polyhedra are drawn round Ag where four to nine neighbours enclose it, and the bonds of Cs and Rb are left out.

Volume 25.01 Å³/atom. Energy +9.7 meV/atom above DFT's lowest, where the learned potential had +10.0 above its own lowest of these.
On the final k-mesh, 3×3×2, the largest force is 0.009 eV/Å.
The gap is 2.91 eV, and direct.
The valence top lies at k = (0.000, 0.000, 0.000) in the calculated cell's axes, and is 54% Ag d, 40% Br p and 4% F p. Its inverse masses along x, y and z are 0.93, 1.91 and 0.07 per electron mass.
The conduction bottom lies at k = (0.000, 0.000, 0.000) in the calculated cell's axes, and is 25% Ag s, 19% Br s, 18% Cs s, 17% Rb s and 7% Br p. Its inverse masses along x, y and z are 2.42, 2.77 and 2.17 per electron mass.
The relaxation and the bands in r²SCAN+rVV10 took 52.03 CPU core-hours.
In our DFT code, on that code's own k-mesh, r²SCAN without rVV10 gives a gap of 2.98 eV and the hybrid with 35.6% exact exchange 5.69 eV. That share is 1/ε∞, with ε∞ = 2.81 from r²SCAN's linear response for a separately relaxed structure of the compound. Adding the shift gives 5.62 eV.
The density of states per eV and atom, smeared by 0.1 eV, against the energy in eV from the valence top. An orbital's share counts only what lies in the atoms' spheres. Energies with no states are left out. Columns: total, F p, Br p, Ag d, Cs p, Cs d.
-7.8: 0.16 0.00 0.00 0.00 0.12 0.00
-7.6: 0.63 0.01 0.00 0.00 0.49 0.00
-7.4: 1.52 0.03 0.01 0.00 1.22 0.00
-7.2: 1.46 0.03 0.00 0.00 1.21 0.00
-7.0: 1.09 0.02 0.00 0.00 0.92 0.00
-6.8: 0.14 0.00 0.00 0.00 0.12 0.00
-4.2: 0.01 0.00 0.00 0.00 0.00 0.00
-4.0: 0.45 0.04 0.13 0.09 0.00 0.00
-3.8: 1.14 0.13 0.30 0.30 0.01 0.00
-3.6: 1.90 0.70 0.18 0.51 0.02 0.00
-3.4: 1.84 0.82 0.12 0.40 0.02 0.00
-3.2: 1.14 0.46 0.12 0.19 0.02 0.00
-3.0: 2.09 0.92 0.15 0.42 0.03 0.01
-2.8: 1.99 0.95 0.16 0.31 0.05 0.01
-2.6: 2.06 1.18 0.17 0.13 0.06 0.01
-2.4: 1.53 0.89 0.13 0.11 0.04 0.00
-2.2: 0.62 0.26 0.09 0.11 0.01 0.00
-2.0: 0.31 0.05 0.03 0.16 0.00 0.00
-1.8: 1.22 0.21 0.03 0.78 0.00 0.00
-1.6: 1.21 0.20 0.06 0.74 0.00 0.00
-1.4: 0.83 0.10 0.10 0.45 0.00 0.00
-1.2: 0.81 0.11 0.10 0.43 0.00 0.00
-1.0: 0.92 0.13 0.12 0.48 0.00 0.00
-0.8: 1.21 0.14 0.24 0.58 0.00 0.00
-0.6: 1.20 0.14 0.24 0.59 0.00 0.00
-0.4: 0.45 0.03 0.11 0.22 0.00 0.00
-0.2: 0.30 0.01 0.08 0.14 0.00 0.00
0.0: 0.08 0.00 0.02 0.04 0.00 0.00
2.8: 0.01 0.00 0.00 0.00 0.00 0.00
3.0: 0.01 0.00 0.00 0.00 0.00 0.00
3.2: 0.02 0.00 0.00 0.00 0.00 0.00
3.4: 0.05 0.00 0.00 0.00 0.00 0.00
3.6: 0.07 0.00 0.00 0.00 0.00 0.00
3.8: 0.07 0.00 0.00 0.00 0.00 0.00
4.0: 0.17 0.01 0.01 0.00 0.00 0.00
4.2: 0.22 0.01 0.02 0.00 0.00 0.01
4.4: 0.15 0.01 0.01 0.00 0.00 0.00
4.6: 0.30 0.02 0.03 0.00 0.00 0.01
4.8: 0.36 0.02 0.03 0.00 0.00 0.02
5.0: 0.23 0.01 0.02 0.00 0.00 0.01
5.2: 0.17 0.01 0.00 0.00 0.00 0.02
5.4: 0.39 0.01 0.00 0.00 0.01 0.05
5.6: 0.57 0.02 0.01 0.01 0.01 0.06
5.8: 0.68 0.02 0.01 0.01 0.01 0.07
6.0: 0.69 0.02 0.01 0.01 0.01 0.07

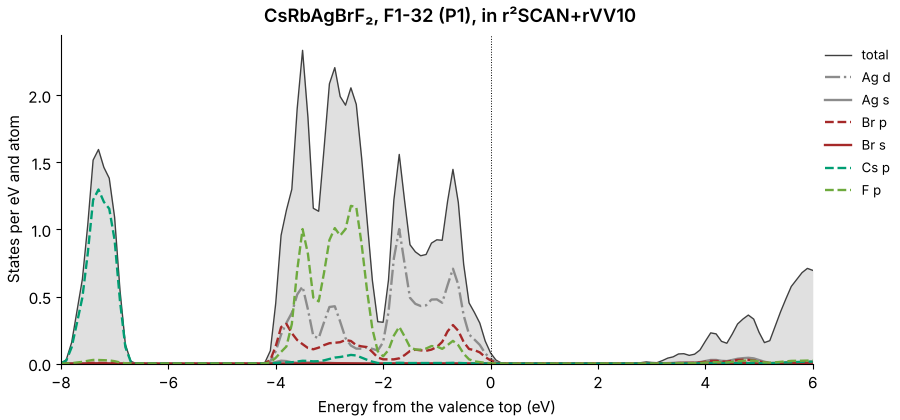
Density of states of F1-32, smeared by 0.1 eV. The gap on the k-mesh is 2.91 eV. The valence top has most weight on Ag d, and the conduction bottom on Ag s. No bands along a path were calculated for this cell of 36 atoms.

F1-SQS, a special quasirandom structure of polymorph F1, has 36 atoms in the cell that was calculated.
Relaxed:
P1; a 8.223, b 10.963, c 11.206, α 72.2, β 87.6, γ 80.6
Cs 0.860 0.472 0.851
Cs 0.539 0.526 0.166
Cs 0.542 0.229 0.999
Cs 0.384 0.124 0.379
Cs 0.875 0.264 0.411
Cs 0.845 0.769 0.195
Rb 0.325 0.555 0.816
Rb 0.833 0.814 0.815
Rb 0.272 0.313 0.655
Rb 0.092 0.209 0.101
Rb 0.240 0.807 0.995
Rb 0.021 0.583 0.479
Ag 0.173 0.815 0.566
Ag 0.121 0.489 0.196
Ag 0.366 0.750 0.372
Ag 0.619 0.510 0.549
Ag 0.445 0.861 0.686
Ag 0.804 0.205 0.742
Br 0.156 0.002 0.684
Br 0.910 0.042 0.958
Br 0.442 0.929 0.167
Br 0.636 0.769 0.532
Br 0.029 0.950 0.353
Br 0.605 0.089 0.648
F 0.035 0.668 0.699
F 0.322 0.589 0.557
F 0.575 0.386 0.747
F 0.201 0.335 0.882
F 0.013 0.634 0.018
F 0.524 0.712 0.885
F 0.786 0.331 0.126
F 0.335 0.338 0.155
F 0.742 0.535 0.361
F 0.210 0.666 0.246
F 0.174 0.362 0.396
F 0.923 0.370 0.629
Cs has 5 to 7 Br/F at 2.78–4.07 Å (uncounted ones from 3.59); Rb has 5 to 8 Br/F at 2.62–3.85 Å (uncounted ones from 3.53); Ag has 3 or 4 Br/F at 2.21–2.98 Å (uncounted ones from 2.51).
By those neighbours, the Cs polyhedra share corners, edges and faces with one another and form a three-dimensional network; the Rb polyhedra share corners, edges and faces with one another and form a three-dimensional network; the Ag polyhedra share corners and edges with one another and form isolated groups. All the bonds between cations and anions together form a three-dimensional network.
Volume 26.36 Å³/atom. Energy +76.3 meV/atom above DFT's lowest, where the learned potential had +81.9 above its own lowest of these.
On the final k-mesh, 3×3×2, the largest force is 0.040 eV/Å.
The gap is 2.51 eV, and the smallest direct one 2.53 eV.
The valence top lies at k = (-0.333, 0.333, 0.000) in the calculated cell's axes, and is 62% Ag d, 25% F p and 12% Br p. Its inverse masses along x, y and z are 0.05, 0.03 and 0.05 per electron mass.
The conduction bottom lies at k = (0.000, 0.000, 0.000) in the calculated cell's axes, and is 24% Ag s, 18% Br p, 13% Ag d, 10% Br s and 10% F p. Its inverse masses along x, y and z are 1.54, 1.57 and 1.57 per electron mass.
The relaxation and the bands in r²SCAN+rVV10 took 12655 s on 60 CPU cores (Intel(R) Xeon(R) Processor).
In our DFT code, on that code's own k-mesh, r²SCAN without rVV10 gives a gap of 2.57 eV and the hybrid with 35.6% exact exchange 5.52 eV. That share is 1/ε∞, with ε∞ = 2.81 from r²SCAN's linear response for a separately relaxed structure of the compound. Adding the shift gives 5.47 eV.

S1, one ordering of polymorph F1, has 12 atoms in the cell that was calculated.
Its relaxation, from the learned potential's structure, with the volume in Å³/atom, the pressure in GPa, the largest force in eV/Å and the energy in meV/atom above the last step's:
24.894 +0.20 0.074 +0.44
25.394 -0.26 0.072 +1.06
24.914 +0.01 0.007 0.00
Relaxed:
Pmmn (origin choice 1); a 4.346, b 6.578, c 10.457, α 90.0, β 90.0, γ 90.0
Cs 2a 0.000 0.000 0.775
Rb 2b 0.000 0.500 0.558
Ag 2a 0.000 0.000 0.189
Br 2b 0.000 0.500 0.948
F 4e 0.000 0.757 0.353
Cs has 8 Br/F at 3.06–3.75 Å; Rb has 6 F at 2.73–2.85 Å; Ag has 4 Br/F at 2.34–2.60 Å.
By those neighbours, the Cs polyhedra share corners, edges and faces with one another and form sheets; the Rb polyhedra share edges with one another and form sheets; the Ag polyhedra share corners with one another and form chains. All the bonds between cations and anions together form a three-dimensional network.

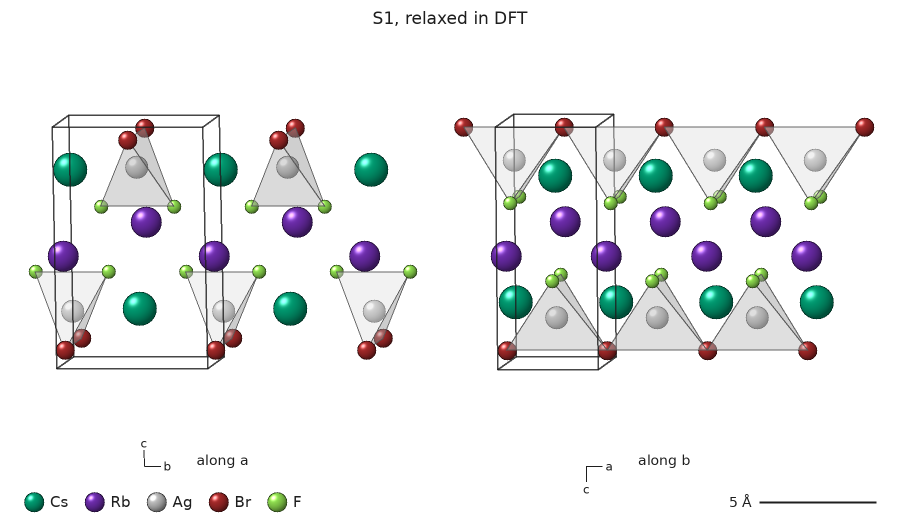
S1, relaxed in DFT, seen along a (left) and along b (right), with its conventional cell outlined. Polyhedra are drawn round Ag, and the bonds of Cs and Rb are left out.

Volume 24.91 Å³/atom. Energy 0.0 meV/atom above DFT's lowest, where the learned potential had 0.0 above its own lowest of these.
On the final k-mesh, 5×4×3, the largest force is 0.025 eV/Å.
The gap is 2.93 eV, and direct to within 0.005 eV.
The valence top lies at Γ, and is 54% Ag d, 40% Br p and 4% F p. Its inverse masses along x, y and z are 2.67, 0.20 and 0.09 per electron mass.
The conduction bottom lies at Γ, and is 26% Ag s, 20% Cs s, 19% Br s, 15% Rb s and 7% Br p. Its inverse masses along x, y and z are 3.03, 2.15 and 2.14 per electron mass.
The relaxation and the bands in r²SCAN+rVV10 took 3.4 CPU core-hours.
In our DFT code, on that code's own k-mesh, r²SCAN without rVV10 gives a gap of 3.00 eV and the hybrid with 35.6% exact exchange 5.72 eV. That share is 1/ε∞, with ε∞ = 2.81 from r²SCAN's linear response for a separately relaxed structure of the compound. Adding the shift gives 5.65 eV.
The r²SCAN and hybrid runs together took 0.16 CPU core-hours.
The bands nearest the valence top, in eV from it:
Γ: -1.66 -1.54 -0.72 -0.64 -0.57 -0.42 -0.27 0.00 2.93 4.11 5.60 5.63 6.14 6.30 6.66 6.88
X: -1.49 -1.49 -1.20 -1.20 -1.17 -1.17 -0.81 -0.81 5.08 5.08 5.59 5.59 6.07 6.07 6.21 6.21
S: -1.46 -1.46 -1.38 -1.38 -1.00 -1.00 -0.78 -0.78 4.79 4.79 5.97 5.97 6.42 6.42 6.84 6.84
Y: -1.65 -1.65 -0.71 -0.71 -0.52 -0.52 -0.14 -0.14 3.95 3.95 5.43 5.43 6.07 6.07 6.51 6.51
Z: -1.68 -1.56 -0.74 -0.61 -0.58 -0.42 -0.25 -0.01 3.35 3.94 4.99 5.48 5.97 6.68 6.71 6.96
U: -1.48 -1.48 -1.19 -1.19 -1.16 -1.16 -0.82 -0.82 5.26 5.26 5.61 5.61 5.74 5.74 6.03 6.03
R: -1.45 -1.45 -1.37 -1.37 -1.03 -1.03 -0.78 -0.78 4.85 4.85 5.88 5.88 6.35 6.35 6.58 6.58
T: -1.65 -1.65 -0.71 -0.71 -0.52 -0.52 -0.14 -0.14 4.08 4.08 5.49 5.49 5.82 5.82 6.25 6.25
0.1 of the way from Γ to X: -1.66 -1.50 -0.74 -0.64 -0.57 -0.44 -0.29 -0.05 2.99 4.15 5.63 5.65 6.18 6.29 6.62 6.91
0.2 of the way from Γ to X: -1.66 -1.43 -0.80 -0.64 -0.59 -0.49 -0.35 -0.19 3.16 4.26 5.70 5.70 6.24 6.31 6.48 6.98
0.3 of the way from Γ to X: -1.67 -1.34 -0.90 -0.65 -0.61 -0.57 -0.44 -0.39 3.40 4.43 5.75 5.77 6.17 6.27 6.54 7.10
0.4 of the way from Γ to X: -1.68 -1.25 -1.01 -0.67 -0.66 -0.65 -0.61 -0.56 3.69 4.64 5.78 5.78 6.04 6.17 6.82 7.11
0.5 of the way from Γ to X: -1.65 -1.16 -1.12 -0.84 -0.79 -0.70 -0.70 -0.67 4.00 4.85 5.69 5.80 5.84 6.25 6.75 7.07
0.6 of the way from Γ to X: -1.57 -1.21 -1.08 -1.04 -0.91 -0.85 -0.77 -0.69 4.31 5.04 5.62 5.67 5.81 6.32 6.43 7.02
0.7 of the way from Γ to X: -1.48 -1.29 -1.22 -1.02 -1.02 -1.00 -0.83 -0.71 4.59 5.15 5.56 5.64 5.83 6.15 6.34 6.84
0.8 of the way from Γ to X: -1.38 -1.37 -1.36 -1.12 -1.11 -1.00 -0.88 -0.74 4.83 5.17 5.51 5.78 5.88 5.91 6.29 6.63
0.9 of the way from Γ to X: -1.47 -1.44 -1.27 -1.19 -1.17 -1.07 -0.85 -0.77 4.99 5.13 5.52 5.72 5.96 5.98 6.20 6.42
0.1 of the way from X to S: -1.49 -1.49 -1.21 -1.21 -1.15 -1.15 -0.81 -0.81 5.07 5.07 5.59 5.59 6.09 6.09 6.24 6.24
0.2 of the way from X to S: -1.49 -1.49 -1.24 -1.24 -1.12 -1.12 -0.81 -0.81 5.03 5.03 5.59 5.59 6.14 6.14 6.33 6.33
0.3 of the way from X to S: -1.49 -1.49 -1.27 -1.27 -1.09 -1.09 -0.81 -0.81 4.99 4.99 5.60 5.60 6.18 6.18 6.48 6.48
0.4 of the way from X to S: -1.49 -1.49 -1.29 -1.29 -1.06 -1.06 -0.81 -0.81 4.93 4.93 5.64 5.64 6.23 6.23 6.66 6.66
0.5 of the way from X to S: -1.48 -1.48 -1.31 -1.31 -1.04 -1.04 -0.80 -0.80 4.89 4.89 5.69 5.69 6.28 6.28 6.84 6.84
0.6 of the way from X to S: -1.48 -1.48 -1.33 -1.33 -1.03 -1.03 -0.80 -0.80 4.85 4.85 5.76 5.76 6.34 6.34 6.94 6.94
0.7 of the way from X to S: -1.47 -1.47 -1.35 -1.35 -1.01 -1.01 -0.79 -0.79 4.82 4.82 5.83 5.83 6.38 6.38 6.89 6.89
0.8 of the way from X to S: -1.47 -1.47 -1.36 -1.36 -1.01 -1.01 -0.79 -0.79 4.81 4.81 5.90 5.90 6.41 6.41 6.85 6.85
0.9 of the way from X to S: -1.47 -1.47 -1.37 -1.37 -1.00 -1.00 -0.78 -0.78 4.80 4.80 5.95 5.95 6.42 6.42 6.84 6.84
0.1 of the way from S to Y: -1.41 -1.41 -1.37 -1.37 -1.02 -1.02 -0.77 -0.77 4.79 4.79 5.98 5.98 6.39 6.39 6.82 6.82
0.2 of the way from S to Y: -1.38 -1.38 -1.30 -1.30 -1.04 -1.04 -0.73 -0.73 4.79 4.79 6.01 6.01 6.32 6.32 6.74 6.74
0.3 of the way from S to Y: -1.39 -1.39 -1.20 -1.20 -1.00 -1.00 -0.69 -0.69 4.76 4.76 6.03 6.03 6.25 6.25 6.62 6.62
0.4 of the way from S to Y: -1.43 -1.43 -1.12 -1.12 -0.88 -0.88 -0.66 -0.66 4.70 4.70 6.04 6.04 6.20 6.20 6.52 6.52
0.5 of the way from S to Y: -1.51 -1.51 -1.03 -1.03 -0.74 -0.74 -0.61 -0.61 4.58 4.58 6.02 6.02 6.14 6.14 6.48 6.48
0.6 of the way from S to Y: -1.60 -1.60 -0.93 -0.93 -0.65 -0.65 -0.51 -0.51 4.43 4.43 5.89 5.89 6.15 6.15 6.49 6.49
0.7 of the way from S to Y: -1.64 -1.64 -0.83 -0.83 -0.60 -0.60 -0.37 -0.37 4.26 4.26 5.71 5.71 6.16 6.16 6.52 6.52
0.8 of the way from S to Y: -1.65 -1.65 -0.76 -0.76 -0.57 -0.57 -0.25 -0.25 4.10 4.10 5.57 5.57 6.13 6.13 6.53 6.53
0.9 of the way from S to Y: -1.65 -1.65 -0.72 -0.72 -0.54 -0.54 -0.17 -0.17 3.99 3.99 5.46 5.46 6.09 6.09 6.51 6.51
0.1 of the way from Y to Γ: -1.65 -1.65 -0.71 -0.71 -0.55 -0.50 -0.16 -0.11 3.87 4.02 5.35 5.54 6.04 6.09 6.51 6.54
0.2 of the way from Y to Γ: -1.66 -1.65 -0.71 -0.71 -0.57 -0.48 -0.18 -0.09 3.75 4.05 5.32 5.66 6.00 6.10 6.53 6.62
0.3 of the way from Y to Γ: -1.66 -1.65 -0.71 -0.70 -0.59 -0.46 -0.20 -0.07 3.62 4.08 5.32 5.74 5.98 6.14 6.56 6.72
0.4 of the way from Y to Γ: -1.67 -1.65 -0.71 -0.68 -0.61 -0.44 -0.21 -0.06 3.48 4.09 5.36 5.75 5.96 6.22 6.59 6.82
0.5 of the way from Y to Γ: -1.67 -1.65 -0.71 -0.66 -0.62 -0.43 -0.23 -0.04 3.34 4.10 5.42 5.72 5.96 6.29 6.63 6.90
0.6 of the way from Y to Γ: -1.65 -1.65 -0.71 -0.64 -0.63 -0.42 -0.24 -0.03 3.21 4.11 5.48 5.68 5.97 6.32 6.66 6.97
0.7 of the way from Y to Γ: -1.66 -1.61 -0.71 -0.64 -0.61 -0.42 -0.25 -0.01 3.09 4.11 5.55 5.65 6.00 6.32 6.67 7.04
0.8 of the way from Y to Γ: -1.66 -1.57 -0.72 -0.64 -0.59 -0.42 -0.26 -0.01 3.01 4.11 5.60 5.62 6.05 6.31 6.67 7.04
0.9 of the way from Y to Γ: -1.66 -1.54 -0.72 -0.64 -0.57 -0.42 -0.27 0.00 2.95 4.11 5.61 5.62 6.11 6.31 6.66 6.93
0.1 of the way from Γ to Z: -1.66 -1.54 -0.72 -0.64 -0.57 -0.42 -0.27 0.00 2.94 4.11 5.54 5.68 6.10 6.34 6.66 6.88
0.2 of the way from Γ to Z: -1.66 -1.54 -0.72 -0.64 -0.57 -0.42 -0.27 0.00 2.96 4.11 5.46 5.71 6.03 6.42 6.66 6.86
0.3 of the way from Γ to Z: -1.66 -1.54 -0.73 -0.63 -0.57 -0.42 -0.27 0.00 3.00 4.10 5.37 5.73 5.97 6.51 6.66 6.84
0.4 of the way from Γ to Z: -1.67 -1.54 -0.73 -0.63 -0.57 -0.42 -0.26 0.00 3.05 4.09 5.27 5.71 5.94 6.61 6.67 6.82
0.5 of the way from Γ to Z: -1.67 -1.55 -0.73 -0.63 -0.57 -0.42 -0.26 -0.01 3.10 4.07 5.19 5.67 5.93 6.67 6.70 6.80
0.6 of the way from Γ to Z: -1.67 -1.55 -0.74 -0.62 -0.57 -0.42 -0.26 -0.01 3.17 4.05 5.12 5.61 5.93 6.67 6.77 6.78
0.7 of the way from Γ to Z: -1.67 -1.55 -0.74 -0.62 -0.58 -0.42 -0.26 -0.01 3.23 4.02 5.06 5.56 5.95 6.68 6.75 6.85
0.8 of the way from Γ to Z: -1.67 -1.55 -0.74 -0.61 -0.58 -0.42 -0.25 -0.01 3.29 3.98 5.02 5.51 5.96 6.68 6.72 6.91
0.9 of the way from Γ to Z: -1.68 -1.56 -0.74 -0.61 -0.58 -0.42 -0.25 -0.01 3.34 3.95 5.00 5.49 5.96 6.68 6.71 6.94
0.1 of the way from Z to U: -1.68 -1.52 -0.76 -0.61 -0.59 -0.43 -0.28 -0.07 3.41 3.97 5.03 5.51 5.99 6.64 6.74 6.98
0.2 of the way from Z to U: -1.68 -1.45 -0.81 -0.62 -0.60 -0.48 -0.35 -0.21 3.56 4.04 5.17 5.58 6.07 6.51 6.83 7.04
0.3 of the way from Z to U: -1.69 -1.36 -0.90 -0.63 -0.62 -0.56 -0.45 -0.40 3.79 4.14 5.35 5.68 6.18 6.31 6.95 7.16
0.4 of the way from Z to U: -1.68 -1.27 -1.00 -0.66 -0.66 -0.64 -0.62 -0.57 4.04 4.28 5.55 5.78 6.08 6.29 6.98 7.08
0.5 of the way from Z to U: -1.65 -1.18 -1.10 -0.84 -0.77 -0.71 -0.71 -0.66 4.30 4.43 5.72 5.84 5.88 6.35 6.74 6.88
0.6 of the way from Z to U: -1.56 -1.20 -1.10 -1.04 -0.89 -0.86 -0.77 -0.68 4.56 4.61 5.71 5.82 5.88 6.33 6.42 6.68
0.7 of the way from Z to U: -1.46 -1.28 -1.21 -1.04 -1.01 -1.00 -0.83 -0.70 4.80 4.80 5.59 5.84 5.90 6.15 6.25 6.44
0.8 of the way from Z to U: -1.36 -1.36 -1.35 -1.13 -1.09 -1.01 -0.88 -0.74 5.00 5.01 5.54 5.80 5.92 5.92 6.16 6.18
0.9 of the way from Z to U: -1.45 -1.44 -1.26 -1.19 -1.16 -1.06 -0.86 -0.78 5.18 5.18 5.54 5.73 5.74 5.88 6.01 6.09
0.1 of the way from U to R: -1.48 -1.48 -1.21 -1.21 -1.14 -1.14 -0.82 -0.82 5.23 5.23 5.61 5.61 5.79 5.79 6.04 6.04
0.2 of the way from U to R: -1.48 -1.48 -1.23 -1.23 -1.12 -1.12 -0.82 -0.82 5.16 5.16 5.61 5.61 5.91 5.91 6.08 6.08
0.3 of the way from U to R: -1.48 -1.48 -1.26 -1.26 -1.09 -1.09 -0.81 -0.81 5.08 5.08 5.63 5.63 6.02 6.02 6.17 6.17
0.4 of the way from U to R: -1.48 -1.48 -1.28 -1.28 -1.07 -1.07 -0.81 -0.81 5.02 5.02 5.66 5.66 6.09 6.09 6.31 6.31
0.5 of the way from U to R: -1.47 -1.47 -1.30 -1.30 -1.06 -1.06 -0.81 -0.81 4.96 4.96 5.70 5.70 6.16 6.16 6.44 6.44
0.6 of the way from U to R: -1.47 -1.47 -1.32 -1.32 -1.05 -1.05 -0.80 -0.80 4.92 4.92 5.75 5.75 6.22 6.22 6.53 6.53
0.7 of the way from U to R: -1.46 -1.46 -1.34 -1.34 -1.04 -1.04 -0.79 -0.79 4.89 4.89 5.79 5.79 6.27 6.27 6.57 6.57
0.8 of the way from U to R: -1.46 -1.46 -1.36 -1.36 -1.03 -1.03 -0.79 -0.79 4.87 4.87 5.84 5.84 6.32 6.32 6.58 6.58
0.9 of the way from U to R: -1.46 -1.46 -1.37 -1.37 -1.03 -1.03 -0.78 -0.78 4.86 4.86 5.87 5.87 6.34 6.34 6.58 6.58
0.1 of the way from R to T: -1.40 -1.40 -1.37 -1.37 -1.05 -1.05 -0.77 -0.77 4.84 4.84 5.90 5.90 6.35 6.35 6.59 6.59
0.2 of the way from R to T: -1.37 -1.37 -1.28 -1.28 -1.08 -1.08 -0.73 -0.73 4.80 4.80 5.96 5.96 6.34 6.34 6.62 6.62
0.3 of the way from R to T: -1.38 -1.38 -1.19 -1.19 -1.04 -1.04 -0.69 -0.69 4.74 4.74 6.03 6.03 6.33 6.33 6.65 6.65
0.4 of the way from R to T: -1.43 -1.43 -1.13 -1.13 -0.90 -0.90 -0.64 -0.64 4.67 4.67 6.07 6.07 6.28 6.28 6.60 6.60
0.5 of the way from R to T: -1.52 -1.52 -1.04 -1.04 -0.76 -0.76 -0.58 -0.58 4.58 4.58 6.06 6.06 6.16 6.16 6.51 6.51
0.6 of the way from R to T: -1.60 -1.60 -0.94 -0.94 -0.66 -0.66 -0.49 -0.49 4.47 4.47 5.97 5.97 6.02 6.02 6.46 6.46
0.7 of the way from R to T: -1.64 -1.64 -0.84 -0.84 -0.61 -0.61 -0.36 -0.36 4.34 4.34 5.78 5.78 5.95 5.95 6.39 6.39
0.8 of the way from R to T: -1.65 -1.65 -0.76 -0.76 -0.57 -0.57 -0.25 -0.25 4.21 4.21 5.63 5.63 5.88 5.88 6.32 6.32
0.9 of the way from R to T: -1.65 -1.65 -0.72 -0.72 -0.54 -0.54 -0.17 -0.17 4.12 4.12 5.53 5.53 5.83 5.83 6.27 6.27
0.1 of the way from T to Z: -1.65 -1.65 -0.71 -0.71 -0.55 -0.50 -0.15 -0.12 4.04 4.10 5.46 5.51 5.78 5.91 6.23 6.28
0.2 of the way from T to Z: -1.66 -1.65 -0.71 -0.70 -0.57 -0.48 -0.17 -0.10 3.96 4.10 5.44 5.47 5.84 6.00 6.23 6.31
0.3 of the way from T to Z: -1.66 -1.65 -0.70 -0.69 -0.60 -0.46 -0.19 -0.08 3.87 4.09 5.39 5.45 5.92 6.05 6.30 6.37
0.4 of the way from T to Z: -1.67 -1.65 -0.69 -0.68 -0.62 -0.45 -0.20 -0.07 3.77 4.06 5.30 5.47 5.99 6.06 6.44 6.48
0.5 of the way from T to Z: -1.67 -1.65 -0.69 -0.66 -0.63 -0.44 -0.22 -0.05 3.66 4.03 5.21 5.50 6.00 6.08 6.58 6.64
0.6 of the way from T to Z: -1.68 -1.65 -0.70 -0.64 -0.63 -0.43 -0.23 -0.04 3.56 4.00 5.14 5.50 6.00 6.14 6.68 6.83
0.7 of the way from T to Z: -1.68 -1.63 -0.72 -0.63 -0.62 -0.42 -0.24 -0.03 3.47 3.98 5.08 5.50 5.99 6.25 6.74 7.00
0.8 of the way from T to Z: -1.67 -1.59 -0.73 -0.62 -0.60 -0.42 -0.25 -0.02 3.41 3.96 5.03 5.49 5.98 6.39 6.76 7.15
0.9 of the way from T to Z: -1.68 -1.57 -0.74 -0.61 -0.59 -0.42 -0.25 -0.01 3.37 3.94 5.00 5.48 5.97 6.55 6.76 7.06
0.1 of the way from X to U: -1.49 -1.49 -1.20 -1.20 -1.17 -1.17 -0.81 -0.81 5.08 5.08 5.59 5.59 6.07 6.07 6.20 6.20
0.2 of the way from X to U: -1.49 -1.49 -1.20 -1.20 -1.17 -1.17 -0.81 -0.81 5.09 5.09 5.59 5.59 6.06 6.06 6.17 6.17
0.3 of the way from X to U: -1.49 -1.49 -1.19 -1.19 -1.17 -1.17 -0.81 -0.81 5.11 5.11 5.60 5.60 6.05 6.05 6.12 6.12
0.4 of the way from X to U: -1.49 -1.49 -1.19 -1.19 -1.16 -1.16 -0.81 -0.81 5.13 5.13 5.60 5.60 6.01 6.01 6.09 6.09
0.5 of the way from X to U: -1.49 -1.49 -1.19 -1.19 -1.16 -1.16 -0.81 -0.81 5.15 5.15 5.60 5.60 5.96 5.96 6.07 6.07
0.6 of the way from X to U: -1.48 -1.48 -1.19 -1.19 -1.16 -1.16 -0.82 -0.82 5.18 5.18 5.60 5.60 5.90 5.90 6.05 6.05
0.7 of the way from X to U: -1.48 -1.48 -1.19 -1.19 -1.16 -1.16 -0.82 -0.82 5.21 5.21 5.61 5.61 5.84 5.84 6.04 6.04
0.8 of the way from X to U: -1.48 -1.48 -1.19 -1.19 -1.16 -1.16 -0.82 -0.82 5.24 5.24 5.61 5.61 5.79 5.79 6.04 6.04
0.9 of the way from X to U: -1.48 -1.48 -1.19 -1.19 -1.16 -1.16 -0.82 -0.82 5.25 5.25 5.61 5.61 5.75 5.75 6.03 6.03
0.1 of the way from Y to T: -1.65 -1.65 -0.71 -0.71 -0.52 -0.52 -0.14 -0.14 3.96 3.96 5.43 5.43 6.07 6.07 6.50 6.50
0.2 of the way from Y to T: -1.65 -1.65 -0.71 -0.71 -0.52 -0.52 -0.14 -0.14 3.96 3.96 5.44 5.44 6.05 6.05 6.47 6.47
0.3 of the way from Y to T: -1.65 -1.65 -0.71 -0.71 -0.52 -0.52 -0.14 -0.14 3.98 3.98 5.44 5.44 6.03 6.03 6.43 6.43
0.4 of the way from Y to T: -1.65 -1.65 -0.71 -0.71 -0.52 -0.52 -0.14 -0.14 4.00 4.00 5.45 5.45 5.99 5.99 6.39 6.39
0.5 of the way from Y to T: -1.65 -1.65 -0.71 -0.71 -0.52 -0.52 -0.14 -0.14 4.01 4.01 5.46 5.46 5.95 5.95 6.35 6.35
0.6 of the way from Y to T: -1.65 -1.65 -0.71 -0.71 -0.52 -0.52 -0.14 -0.14 4.04 4.04 5.47 5.47 5.91 5.91 6.32 6.32
0.7 of the way from Y to T: -1.65 -1.65 -0.71 -0.71 -0.52 -0.52 -0.14 -0.14 4.05 4.05 5.48 5.48 5.87 5.87 6.29 6.29
0.8 of the way from Y to T: -1.65 -1.65 -0.71 -0.71 -0.52 -0.52 -0.14 -0.14 4.07 4.07 5.49 5.49 5.84 5.84 6.27 6.27
0.9 of the way from Y to T: -1.65 -1.65 -0.71 -0.71 -0.52 -0.52 -0.14 -0.14 4.08 4.08 5.49 5.49 5.82 5.82 6.25 6.25
0.1 of the way from S to R: -1.46 -1.46 -1.38 -1.38 -1.00 -1.00 -0.78 -0.78 4.79 4.79 5.97 5.97 6.41 6.41 6.83 6.83
0.2 of the way from S to R: -1.46 -1.46 -1.38 -1.38 -1.00 -1.00 -0.78 -0.78 4.80 4.80 5.96 5.96 6.41 6.41 6.81 6.81
0.3 of the way from S to R: -1.46 -1.46 -1.38 -1.38 -1.01 -1.01 -0.78 -0.78 4.80 4.80 5.95 5.95 6.40 6.40 6.78 6.78
0.4 of the way from S to R: -1.46 -1.46 -1.38 -1.38 -1.01 -1.01 -0.78 -0.78 4.81 4.81 5.93 5.93 6.40 6.40 6.74 6.74
0.5 of the way from S to R: -1.46 -1.46 -1.37 -1.37 -1.02 -1.02 -0.78 -0.78 4.82 4.82 5.92 5.92 6.39 6.39 6.70 6.70
0.6 of the way from S to R: -1.46 -1.46 -1.37 -1.37 -1.02 -1.02 -0.78 -0.78 4.83 4.83 5.91 5.91 6.38 6.38 6.66 6.66
0.7 of the way from S to R: -1.46 -1.46 -1.37 -1.37 -1.03 -1.03 -0.78 -0.78 4.84 4.84 5.89 5.89 6.37 6.37 6.63 6.63
0.8 of the way from S to R: -1.45 -1.45 -1.37 -1.37 -1.03 -1.03 -0.78 -0.78 4.84 4.84 5.88 5.88 6.36 6.36 6.60 6.60
0.9 of the way from S to R: -1.45 -1.45 -1.37 -1.37 -1.03 -1.03 -0.78 -0.78 4.85 4.85 5.88 5.88 6.35 6.35 6.59 6.59
The density of states per eV and atom, smeared by 0.1 eV, against the energy in eV from the valence top. An orbital's share counts only what lies in the atoms' spheres. Energies with no states are left out. Columns: total, F p, Br p, Rb d, Ag d, Cs p, Cs d.
-7.6: 0.26 0.00 0.00 0.00 0.00 0.21 0.00
-7.4: 2.34 0.02 0.01 0.00 0.00 1.91 0.00
-7.2: 1.91 0.02 0.01 0.00 0.00 1.58 0.00
-7.0: 0.42 0.01 0.00 0.00 0.00 0.36 0.00
-6.8: 0.06 0.00 0.00 0.00 0.00 0.05 0.00
-4.0: 0.30 0.03 0.08 0.00 0.06 0.00 0.00
-3.8: 1.20 0.13 0.31 0.00 0.30 0.01 0.00
-3.6: 1.97 0.73 0.17 0.01 0.55 0.01 0.00
-3.4: 1.84 0.82 0.12 0.01 0.42 0.01 0.00
-3.2: 1.06 0.40 0.13 0.00 0.16 0.01 0.00
-3.0: 1.97 0.87 0.14 0.01 0.42 0.03 0.01
-2.8: 2.13 0.98 0.17 0.01 0.38 0.05 0.01
-2.6: 1.86 1.04 0.18 0.01 0.10 0.05 0.01
-2.4: 1.73 1.08 0.12 0.00 0.10 0.04 0.00
-2.2: 0.71 0.29 0.11 0.00 0.12 0.01 0.00
-2.0: 0.25 0.05 0.02 0.00 0.14 0.00 0.00
-1.8: 1.17 0.20 0.04 0.00 0.74 0.00 0.00
-1.6: 1.19 0.20 0.05 0.00 0.74 0.00 0.00
-1.4: 0.97 0.12 0.12 0.00 0.52 0.00 0.00
-1.2: 0.79 0.10 0.11 0.00 0.41 0.00 0.00
-1.0: 0.88 0.13 0.11 0.00 0.45 0.00 0.00
-0.8: 1.09 0.13 0.22 0.00 0.52 0.00 0.00
-0.6: 1.42 0.15 0.28 0.00 0.70 0.01 0.00
-0.4: 0.44 0.03 0.10 0.00 0.21 0.00 0.00
-0.2: 0.18 0.01 0.05 0.00 0.09 0.00 0.00
0.0: 0.13 0.00 0.04 0.00 0.06 0.00 0.00
0.2: 0.01 0.00 0.00 0.00 0.00 0.00 0.00
3.0: 0.01 0.00 0.00 0.00 0.00 0.00 0.00
3.2: 0.03 0.00 0.00 0.00 0.00 0.00 0.00
3.4: 0.04 0.00 0.00 0.00 0.00 0.00 0.00
3.6: 0.06 0.00 0.00 0.00 0.00 0.00 0.00
3.8: 0.06 0.00 0.00 0.00 0.00 0.00 0.00
4.0: 0.24 0.01 0.02 0.00 0.00 0.00 0.00
4.2: 0.15 0.01 0.01 0.00 0.00 0.00 0.00
4.4: 0.25 0.01 0.02 0.00 0.00 0.00 0.01
4.6: 0.18 0.01 0.02 0.00 0.00 0.00 0.01
4.8: 0.38 0.02 0.03 0.01 0.01 0.00 0.02
5.0: 0.22 0.01 0.02 0.00 0.00 0.00 0.01
5.2: 0.11 0.01 0.00 0.00 0.00 0.00 0.01
5.4: 0.22 0.01 0.00 0.00 0.00 0.00 0.02
5.6: 0.41 0.01 0.00 0.01 0.01 0.00 0.05
5.8: 0.73 0.02 0.01 0.04 0.01 0.01 0.09
6.0: 0.95 0.03 0.01 0.04 0.01 0.02 0.11
6.2: 0.67 0.02 0.02 0.04 0.01 0.01 0.08
6.4: 0.69 0.02 0.02 0.04 0.01 0.01 0.10
6.6: 0.54 0.01 0.01 0.03 0.01 0.01 0.09
6.8: 0.59 0.02 0.02 0.03 0.01 0.01 0.09
7.0: 0.63 0.01 0.02 0.03 0.01 0.01 0.13
7.2: 0.67 0.01 0.02 0.04 0.01 0.01 0.13
7.4: 0.44 0.01 0.01 0.03 0.00 0.00 0.09
7.6: 0.81 0.02 0.02 0.07 0.01 0.01 0.15
7.8: 1.05 0.03 0.03 0.08 0.01 0.01 0.19
8.0: 0.54 0.02 0.02 0.05 0.01 0.01 0.10
8.2: 0.64 0.02 0.02 0.06 0.01 0.01 0.12
8.4: 0.76 0.02 0.03 0.09 0.01 0.01 0.13
8.6: 0.74 0.02 0.02 0.08 0.01 0.01 0.14
8.8: 0.79 0.02 0.02 0.09 0.01 0.02 0.11
9.0: 0.62 0.02 0.02 0.07 0.01 0.01 0.10
9.2: 0.68 0.02 0.02 0.09 0.01 0.02 0.11
9.4: 0.79 0.03 0.02 0.13 0.01 0.01 0.12
9.6: 0.87 0.03 0.03 0.15 0.01 0.02 0.13
9.8: 0.89 0.02 0.02 0.17 0.01 0.02 0.11
10.0: 0.91 0.02 0.02 0.17 0.01 0.02 0.12
10.2: 1.10 0.03 0.03 0.19 0.01 0.03 0.15
10.4: 0.63 0.02 0.01 0.13 0.01 0.01 0.09
10.6: 0.60 0.02 0.01 0.13 0.01 0.01 0.09
10.8: 0.57 0.01 0.01 0.11 0.01 0.01 0.09
11.0: 0.47 0.01 0.01 0.12 0.00 0.01 0.06

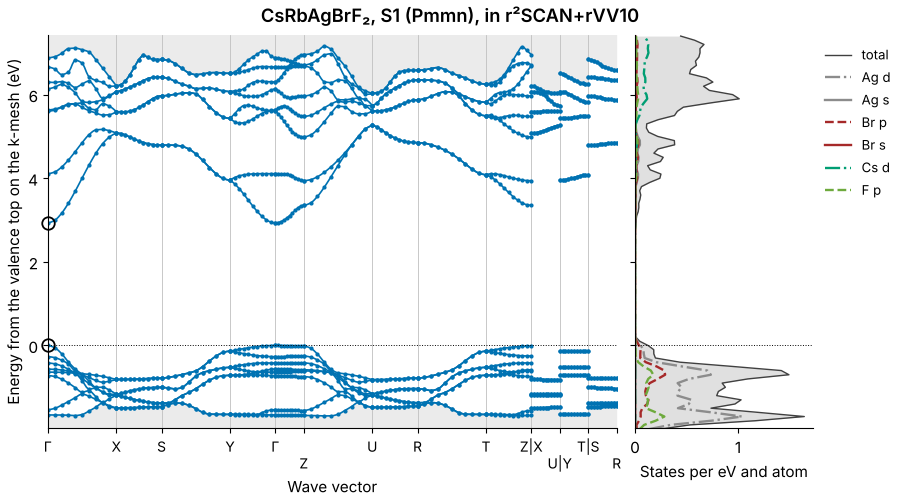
Bands and density of states of S1, in its cell of 12 atoms. The gap is 2.93 eV and direct. The valence top lies at Γ with most weight on Ag d, and the conduction bottom at Γ with most on Ag s. Dots are calculated levels and lines join them in order of energy; only 16 bands round the valence top were kept, and any others lie in the grey areas. Rings mark the band edges.

S106, an ordered state of polymorph S107, has 12 atoms in the cell that was calculated.
Its relaxation, from the learned potential's structure, with the volume in Å³/atom, the pressure in GPa, the largest force in eV/Å and the energy in meV/atom above the last step's:
25.290 +0.17 0.063 +0.38
25.800 -0.27 0.069 +1.04
25.306 +0.01 0.008 0.00
Relaxed:
Pma2; a 7.767, b 3.931, c 9.945, α 90.0, β 90.0, γ 90.0
Cs 2a 0.000 0.000 0.559
Rb 2c 0.750 0.501 0.909
Ag 2a 0.000 0.000 0.176
Br 2c 0.750 0.414 0.263
F 2a 0.000 0.000 0.948
F 2c 0.750 0.501 0.644
Cs has 6 Br/F at 2.89–3.88 Å (uncounted ones from 3.87); Rb has 6 Br/F at 2.63–3.54 Å; Ag has 5 Br/F at 2.27–3.13 Å.
By those neighbours, the Cs polyhedra share corners, edges and faces with one another and form sheets; the Rb polyhedra share corners and edges with one another and form sheets; the Ag polyhedra share corners and edges with one another and form sheets. All the bonds between cations and anions together form a three-dimensional network.

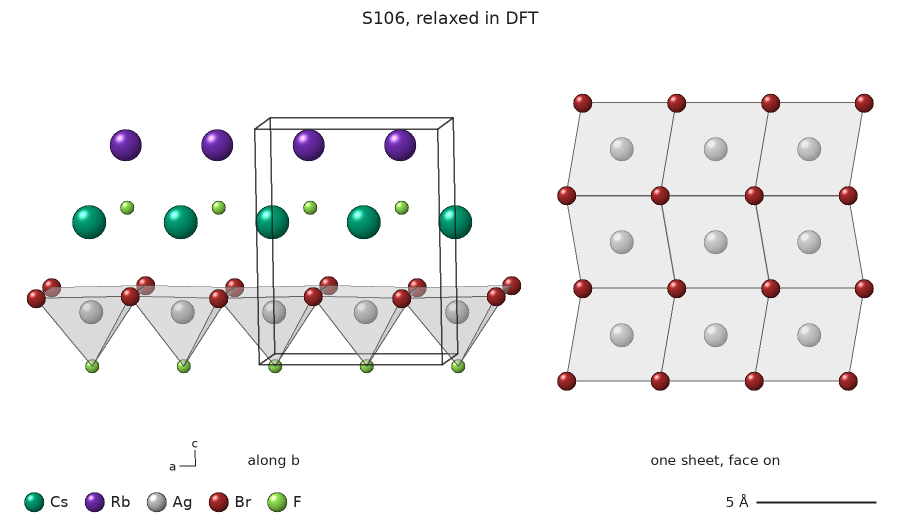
S106, relaxed in DFT, seen along b (left) and as one sheet, face on (right), with its conventional cell outlined. Polyhedra are drawn round Ag, and the bonds of Cs and Rb are left out.

Volume 25.31 Å³/atom. Energy +14.2 meV/atom above DFT's lowest, where the learned potential had +8.7 above its own lowest of these.
On the final k-mesh, 6×3×3, the largest force is 0.032 eV/Å.
The gap is 2.53 eV, and direct to within 0.005 eV.
The valence top lies at Z, and is 48% Ag d, 46% Br p and 4% F p. Its inverse masses along x, y and z are 0.71, 1.08 and 0.03 per electron mass.
The conduction bottom lies at Γ, and is 31% Ag s, 24% Br s, 12% Br p, 8% Ag d and 6% Cs s. Its inverse masses along x, y and z are 3.36, 2.94 and 1.05 per electron mass.
The relaxation and the bands in r²SCAN+rVV10 took 2.57 CPU core-hours.
In our DFT code, on that code's own k-mesh, r²SCAN without rVV10 gives a gap of 2.59 eV and the hybrid with 35.6% exact exchange 5.22 eV. That share is 1/ε∞, with ε∞ = 2.81 from r²SCAN's linear response for a separately relaxed structure of the compound. Adding the shift gives 5.16 eV.
The r²SCAN and hybrid runs together took 0.47 CPU core-hours.
The bands nearest the valence top, in eV from it:
Γ: -0.89 -0.87 -0.64 0.00 2.53 5.09 5.35 5.52
X: -0.72 -0.72 -0.43 -0.43 3.85 3.85 6.28 6.28
S: -1.06 -1.06 -0.38 -0.38 4.30 4.30 5.83 5.83
Y: -1.22 -1.21 -0.53 -0.14 3.58 5.07 5.48 6.25
Z: -0.89 -0.87 -0.69 0.00 2.71 5.07 5.14 5.29
U: -0.71 -0.71 -0.43 -0.43 3.95 3.95 5.74 5.74
R: -1.03 -1.03 -0.38 -0.38 4.37 4.37 5.77 5.77
T: -1.23 -1.22 -0.56 -0.13 3.65 5.05 5.39 6.03
0.25 of the way from Γ to X: -0.99 -0.85 -0.61 -0.03 2.66 4.89 5.56 5.60
0.5 of the way from Γ to X: -0.97 -0.76 -0.60 -0.12 2.99 4.59 5.83 5.86
0.75 of the way from Γ to X: -0.83 -0.64 -0.61 -0.26 3.41 4.25 6.12 6.13
0.25 of the way from X to S: -0.76 -0.76 -0.61 -0.61 4.11 4.11 6.43 6.43
0.5 of the way from X to S: -0.96 -0.96 -0.70 -0.70 4.48 4.48 6.34 6.34
0.75 of the way from X to S: -1.02 -1.02 -0.52 -0.52 4.45 4.45 5.96 5.96
0.25 of the way from S to Y: -1.08 -1.07 -0.47 -0.27 3.92 4.72 5.83 5.92
0.5 of the way from S to Y: -1.13 -1.11 -0.51 -0.19 3.67 4.98 5.90 6.04
0.75 of the way from S to Y: -1.19 -1.18 -0.53 -0.15 3.59 5.06 5.62 6.23
0.25 of the way from Y to Γ: -1.12 -1.04 -0.49 -0.22 3.89 4.56 5.91 6.29
0.5 of the way from Y to Γ: -1.10 -0.79 -0.45 -0.37 3.76 4.64 6.00 6.28
0.75 of the way from Y to Γ: -1.14 -0.74 -0.64 -0.15 2.93 5.08 5.76 5.82
0.25 of the way from Γ to Z: -0.89 -0.87 -0.65 0.00 2.56 5.08 5.34 5.46
0.5 of the way from Γ to Z: -0.89 -0.87 -0.66 0.00 2.62 5.08 5.32 5.33
0.75 of the way from Γ to Z: -0.89 -0.87 -0.68 0.00 2.68 5.07 5.20 5.30
0.25 of the way from Z to U: -1.00 -0.85 -0.64 -0.03 2.83 4.85 5.19 5.54
0.5 of the way from Z to U: -0.95 -0.76 -0.62 -0.11 3.15 4.58 5.32 5.88
0.75 of the way from Z to U: -0.82 -0.65 -0.61 -0.25 3.56 4.29 5.51 5.94
0.25 of the way from U to R: -0.76 -0.76 -0.61 -0.61 4.22 4.22 5.89 5.89
0.5 of the way from U to R: -0.95 -0.95 -0.71 -0.71 4.58 4.58 6.01 6.01
0.75 of the way from U to R: -1.00 -1.00 -0.52 -0.52 4.52 4.52 5.87 5.87
0.25 of the way from R to T: -1.06 -1.04 -0.47 -0.27 3.98 4.76 5.81 5.84
0.5 of the way from R to T: -1.10 -1.09 -0.53 -0.18 3.74 4.98 5.79 6.08
0.75 of the way from R to T: -1.17 -1.17 -0.55 -0.14 3.65 5.04 5.53 6.03
0.25 of the way from T to Z: -1.09 -1.03 -0.51 -0.21 3.96 4.56 5.92 6.05
0.5 of the way from T to Z: -1.06 -0.79 -0.45 -0.38 3.87 4.70 5.73 6.00
0.75 of the way from T to Z: -1.10 -0.74 -0.65 -0.15 3.10 5.06 5.32 5.74
0.25 of the way from X to U: -0.72 -0.72 -0.43 -0.43 3.86 3.86 6.13 6.13
0.5 of the way from X to U: -0.71 -0.71 -0.43 -0.43 3.90 3.90 5.93 5.93
0.75 of the way from X to U: -0.71 -0.71 -0.43 -0.43 3.93 3.93 5.79 5.79
0.25 of the way from Y to T: -1.22 -1.21 -0.54 -0.14 3.59 5.07 5.47 6.21
0.5 of the way from Y to T: -1.23 -1.21 -0.55 -0.14 3.61 5.06 5.43 6.13
0.75 of the way from Y to T: -1.23 -1.22 -0.56 -0.13 3.64 5.06 5.41 6.06
0.25 of the way from S to R: -1.05 -1.05 -0.38 -0.38 4.31 4.31 5.82 5.82
0.5 of the way from S to R: -1.04 -1.04 -0.38 -0.38 4.33 4.33 5.80 5.80
0.75 of the way from S to R: -1.03 -1.03 -0.38 -0.38 4.36 4.36 5.78 5.78
The density of states per eV and atom, smeared by 0.1 eV, against the energy in eV from the valence top. An orbital's share counts only what lies in the atoms' spheres. Energies with no states are left out. Columns: total, F p, Br p, Ag d, Cs p.
-7.4: 0.12 0.00 0.00 0.00 0.09
-7.2: 0.44 0.01 0.00 0.00 0.34
-7.0: 1.03 0.02 0.00 0.00 0.82
-6.8: 1.26 0.01 0.00 0.00 1.04
-6.6: 0.60 0.01 0.00 0.00 0.51
-6.4: 0.68 0.01 0.00 0.00 0.58
-6.2: 0.51 0.01 0.00 0.00 0.44
-6.0: 0.26 0.00 0.00 0.00 0.24
-5.8: 0.07 0.00 0.00 0.00 0.07
-4.4: 0.06 0.00 0.02 0.01 0.00
-4.2: 0.28 0.00 0.09 0.05 0.00
-4.0: 0.60 0.00 0.20 0.13 0.01
-3.8: 0.61 0.03 0.17 0.18 0.00
-3.6: 1.89 0.54 0.24 0.57 0.01
-3.4: 1.05 0.29 0.13 0.33 0.00
-3.2: 0.46 0.08 0.08 0.17 0.00
-3.0: 0.94 0.31 0.10 0.26 0.00
-2.8: 1.34 0.50 0.10 0.38 0.00
-2.6: 1.69 0.56 0.18 0.47 0.00
-2.4: 0.79 0.20 0.17 0.16 0.00
-2.2: 0.72 0.18 0.13 0.22 0.00
-2.0: 1.66 0.55 0.06 0.73 0.01
-1.8: 3.24 1.47 0.06 1.04 0.03
-1.6: 2.24 1.18 0.06 0.48 0.07
-1.4: 2.00 1.10 0.09 0.31 0.10
-1.2: 0.78 0.18 0.09 0.35 0.01
-1.0: 0.80 0.12 0.11 0.41 0.00
-0.8: 0.65 0.08 0.14 0.30 0.00
-0.6: 0.66 0.06 0.17 0.30 0.00
-0.4: 0.50 0.03 0.14 0.22 0.00
-0.2: 0.33 0.01 0.11 0.14 0.00
0.0: 0.07 0.00 0.03 0.03 0.00
0.2: 0.01 0.00 0.00 0.00 0.00
2.4: 0.01 0.00 0.00 0.00 0.00
2.6: 0.03 0.00 0.00 0.00 0.00
2.8: 0.01 0.00 0.00 0.00 0.00
3.0: 0.01 0.00 0.00 0.00 0.00
3.2: 0.08 0.00 0.01 0.00 0.00
3.4: 0.10 0.00 0.01 0.00 0.00
3.6: 0.05 0.00 0.00 0.00 0.00
3.8: 0.19 0.00 0.02 0.00 0.00
4.0: 0.12 0.00 0.01 0.00 0.00
4.2: 0.24 0.01 0.02 0.00 0.00
4.4: 0.18 0.01 0.02 0.00 0.00
4.6: 0.23 0.01 0.04 0.00 0.00
4.8: 0.22 0.01 0.03 0.00 0.00
5.0: 0.16 0.01 0.02 0.00 0.00
5.2: 0.09 0.00 0.01 0.00 0.00
5.4: 0.10 0.00 0.00 0.00 0.00
5.6: 0.12 0.00 0.00 0.00 0.00
5.8: 0.30 0.01 0.01 0.01 0.00
6.0: 0.65 0.02 0.02 0.01 0.00

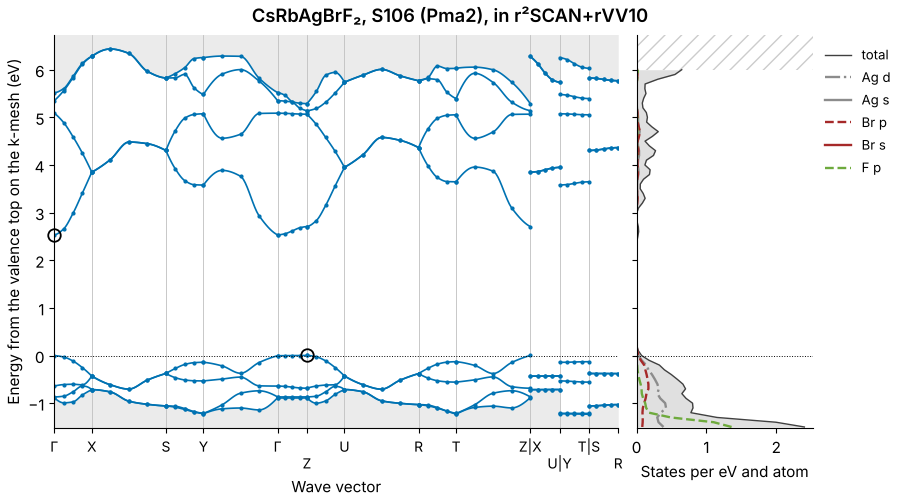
Bands and density of states of S106, in its cell of 12 atoms. The gap is 2.53 eV and direct to within 0.005 eV. The valence top lies at Z with most weight on Ag d, and the conduction bottom at Γ with most on Ag s. Dots are calculated levels and lines join them in order of energy; only 8 bands round the valence top were kept, and any others lie in the grey areas. Rings mark the band edges. The density of states is known only up to 6.0 eV, and is hatched above.

S107, an ordered state, has 12 atoms in the cell that was calculated.
Its relaxation, from the learned potential's structure, with the volume in Å³/atom, the pressure in GPa, the largest force in eV/Å and the energy in meV/atom above the last step's:
25.297 +0.15 0.073 +0.41
24.795 +0.67 0.077 +1.10
25.255 +0.04 0.019 0.00
Relaxed:
P1; a 3.917, b 7.772, c 9.955, α 89.9, β 89.3, γ 90.0
Cs 0.623 0.309 0.348
Cs 0.621 0.808 0.348
Rb 0.137 0.559 0.997
Rb 0.136 0.059 0.999
Ag 0.645 0.809 0.729
Ag 0.648 0.309 0.729
Br 0.064 0.560 0.642
Br 0.227 0.060 0.646
F 0.638 0.309 0.957
F 0.126 0.558 0.261
F 0.638 0.809 0.957
F 0.123 0.058 0.263
Cs has 7 Br/F at 2.88–4.12 Å (uncounted ones from 3.89); Rb has 6 Br/F at 2.63–3.55 Å; Ag has 5 Br/F at 2.27–3.13 Å.
By those neighbours, the Cs polyhedra share corners, edges and faces with one another and form sheets; the Rb polyhedra share corners and edges with one another and form sheets; the Ag polyhedra share corners and edges with one another and form sheets. All the bonds between cations and anions together form a three-dimensional network.

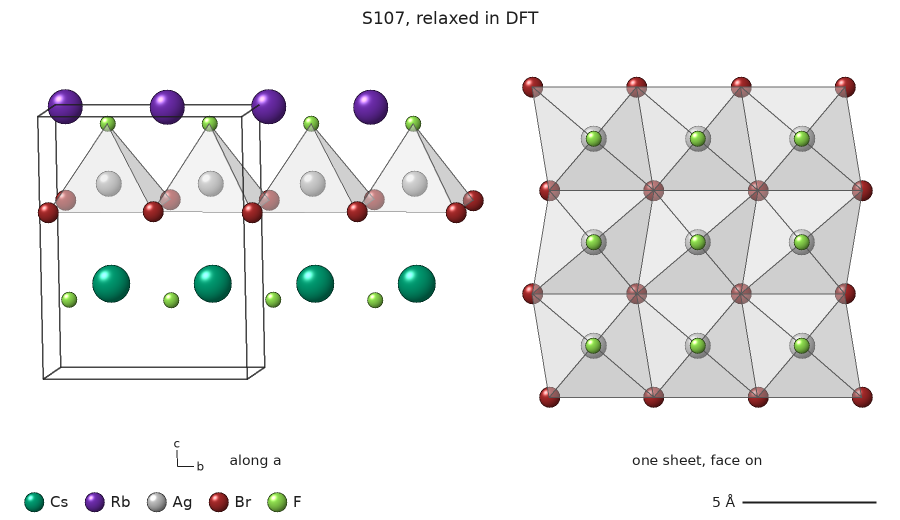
S107, relaxed in DFT, seen along a (left) and as one sheet, face on (right), with its conventional cell outlined. Polyhedra are drawn round Ag, and the bonds of Cs and Rb are left out.

Volume 25.26 Å³/atom. Energy +14.1 meV/atom above DFT's lowest, where the learned potential had +8.8 above its own lowest of these.
On the final k-mesh, 6×3×3, the largest force is 0.033 eV/Å.
The gap is 2.49 eV, and direct to within 0.005 eV.
The valence top lies at Z, and is 48% Ag d, 47% Br p and 3% F p. Its inverse masses along x, y and z are 1.18, 0.77 and 0.03 per electron mass.
The conduction bottom lies at Γ, and is 32% Ag s, 24% Br s, 11% Br p, 7% Ag d and 6% Cs s. Its inverse masses along x, y and z are 2.99, 3.39 and 1.04 per electron mass.
The relaxation and the bands in r²SCAN+rVV10 took 3.76 CPU core-hours.
In our DFT code, on that code's own k-mesh, r²SCAN without rVV10 gives a gap of 2.55 eV and the hybrid with 35.6% exact exchange 5.18 eV. That share is 1/ε∞, with ε∞ = 2.81 from r²SCAN's linear response for a separately relaxed structure of the compound. Adding the shift gives 5.12 eV.
The bands nearest the valence top, in eV from it:
Γ: -1.54 -1.47 -1.47 -1.20 -0.92 -0.92 -0.67 0.00 2.49 5.07 5.34 5.48 5.90 6.60 6.79 6.91
X: -1.67 -1.66 -1.59 -1.59 -0.75 -0.74 -0.46 -0.43 3.82 3.83 6.23 6.24 6.42 6.45 6.81 6.83
Y: -1.44 -1.44 -1.37 -1.30 -1.26 -1.25 -0.58 -0.13 3.50 5.07 5.45 6.23 6.49 6.53 6.90 6.97
Z: -1.64 -1.47 -1.47 -1.15 -0.92 -0.92 -0.71 0.00 2.67 5.05 5.11 5.28 5.90 6.60 6.65 7.09
R: -1.58 -1.58 -1.47 -1.47 -1.07 -1.06 -0.41 -0.39 4.31 4.37 5.74 5.77 6.62 6.62 6.98 7.01
T: -1.44 -1.44 -1.35 -1.28 -1.27 -1.25 -0.60 -0.12 3.56 5.04 5.36 6.01 6.10 6.53 7.23 7.28
U: -1.69 -1.67 -1.56 -1.56 -0.75 -0.74 -0.46 -0.43 3.92 3.93 5.69 5.70 6.65 6.67 6.97 6.99
V: -1.59 -1.58 -1.46 -1.46 -1.10 -1.08 -0.41 -0.39 4.25 4.31 5.81 5.82 6.66 6.70 6.95 6.97
0.25 of the way from Γ to X: -1.57 -1.49 -1.48 -1.14 -1.04 -0.89 -0.64 -0.03 2.62 4.88 5.54 5.57 5.98 6.51 6.88 6.96
0.5 of the way from Γ to X: -1.60 -1.54 -1.52 -1.27 -1.00 -0.79 -0.63 -0.12 2.95 4.58 5.79 5.84 6.17 6.46 6.77 7.13
0.75 of the way from Γ to X: -1.62 -1.61 -1.56 -1.49 -0.86 -0.67 -0.64 -0.27 3.38 4.23 6.07 6.11 6.37 6.49 6.68 6.97
0.25 of the way from Y to Γ: -1.51 -1.49 -1.46 -1.43 -1.15 -1.06 -0.53 -0.22 3.81 4.55 5.88 6.27 6.36 6.58 6.93 7.00
0.5 of the way from Y to Γ: -1.63 -1.60 -1.57 -1.46 -1.13 -0.81 -0.47 -0.40 3.74 4.60 5.97 6.25 6.38 6.59 6.79 6.81
0.75 of the way from Y to Γ: -1.54 -1.53 -1.51 -1.25 -1.17 -0.78 -0.66 -0.16 2.90 5.07 5.74 5.81 6.20 6.27 6.78 6.84
0.25 of the way from Γ to Z: -1.55 -1.47 -1.47 -1.19 -0.92 -0.92 -0.68 0.00 2.52 5.07 5.33 5.43 5.90 6.60 6.77 6.84
0.5 of the way from Γ to Z: -1.58 -1.47 -1.47 -1.17 -0.92 -0.92 -0.69 0.00 2.58 5.06 5.29 5.31 5.90 6.60 6.67 6.93
0.75 of the way from Γ to Z: -1.62 -1.47 -1.47 -1.16 -0.92 -0.92 -0.71 0.00 2.64 5.05 5.17 5.29 5.90 6.60 6.65 7.04
0.25 of the way from R to Γ: -1.54 -1.50 -1.45 -1.32 -1.09 -1.04 -0.63 -0.41 4.18 4.73 5.85 5.99 6.48 6.69 6.82 7.07
0.5 of the way from R to Γ: -1.53 -1.49 -1.47 -1.39 -1.06 -0.89 -0.70 -0.47 4.04 4.68 5.92 6.12 6.72 6.80 6.89 7.06
0.75 of the way from R to Γ: -1.59 -1.54 -1.48 -1.25 -1.13 -0.84 -0.66 -0.19 3.04 4.97 5.74 5.90 6.26 6.31 6.80 6.92
0.25 of the way from Γ to T: -1.54 -1.54 -1.51 -1.25 -1.16 -0.78 -0.67 -0.16 2.92 5.06 5.67 5.79 6.19 6.29 6.79 6.86
0.5 of the way from Γ to T: -1.64 -1.59 -1.56 -1.47 -1.11 -0.81 -0.47 -0.40 3.79 4.63 5.88 5.97 6.53 6.58 6.75 6.97
0.75 of the way from Γ to T: -1.52 -1.48 -1.47 -1.44 -1.13 -1.06 -0.55 -0.21 3.87 4.54 5.89 6.07 6.19 6.36 7.09 7.14
0.25 of the way from U to Γ: -1.61 -1.60 -1.56 -1.48 -0.85 -0.68 -0.64 -0.26 3.50 4.26 5.54 5.92 6.42 6.54 6.92 7.19
0.5 of the way from U to Γ: -1.62 -1.54 -1.51 -1.27 -0.99 -0.79 -0.64 -0.12 3.03 4.57 5.51 5.85 6.18 6.42 6.86 7.11
0.75 of the way from U to Γ: -1.58 -1.49 -1.48 -1.13 -1.04 -0.89 -0.65 -0.03 2.65 4.87 5.50 5.54 5.98 6.51 6.79 6.98
0.25 of the way from Γ to V: -1.59 -1.54 -1.48 -1.24 -1.13 -0.84 -0.66 -0.19 3.02 4.97 5.83 5.90 6.26 6.30 6.76 6.89
0.5 of the way from Γ to V: -1.52 -1.50 -1.48 -1.38 -1.07 -0.89 -0.69 -0.47 4.00 4.65 6.01 6.44 6.65 6.73 6.88 6.99
0.75 of the way from Γ to V: -1.53 -1.49 -1.45 -1.31 -1.11 -1.06 -0.63 -0.41 4.12 4.68 5.92 6.10 6.53 6.71 6.96 7.16
The density of states per eV and atom, smeared by 0.1 eV, against the energy in eV from the valence top. An orbital's share counts only what lies in the atoms' spheres. Energies with no states are left out. Columns: total, F p, Br p, Rb d, Ag d, Cs p, Cs d.
-7.6: 0.01 0.00 0.00 0.00 0.00 0.01 0.00
-7.4: 0.19 0.01 0.00 0.00 0.00 0.14 0.00
-7.2: 0.54 0.01 0.00 0.00 0.00 0.42 0.00
-7.0: 1.14 0.02 0.00 0.00 0.00 0.91 0.00
-6.8: 1.16 0.01 0.00 0.00 0.00 0.95 0.00
-6.6: 0.52 0.01 0.00 0.00 0.00 0.44 0.00
-6.4: 0.74 0.01 0.00 0.00 0.00 0.64 0.00
-6.2: 0.42 0.01 0.00 0.00 0.00 0.36 0.00
-6.0: 0.24 0.00 0.00 0.00 0.00 0.22 0.00
-5.8: 0.04 0.00 0.00 0.00 0.00 0.04 0.00
-4.6: 0.01 0.00 0.00 0.00 0.00 0.00 0.00
-4.4: 0.10 0.00 0.03 0.00 0.01 0.00 0.00
-4.2: 0.33 0.00 0.11 0.00 0.06 0.00 0.00
-4.0: 0.60 0.00 0.20 0.00 0.13 0.01 0.00
-3.8: 0.69 0.06 0.18 0.00 0.21 0.00 0.00
-3.6: 2.00 0.61 0.23 0.00 0.60 0.01 0.00
-3.4: 0.82 0.21 0.11 0.00 0.27 0.00 0.00
-3.2: 0.49 0.10 0.08 0.00 0.17 0.00 0.00
-3.0: 1.03 0.35 0.10 0.00 0.28 0.00 0.00
-2.8: 1.42 0.52 0.11 0.01 0.41 0.00 0.00
-2.6: 1.58 0.52 0.18 0.01 0.43 0.00 0.00
-2.4: 0.74 0.18 0.18 0.00 0.14 0.00 0.00
-2.2: 0.75 0.19 0.11 0.00 0.26 0.00 0.00
-2.0: 2.06 0.79 0.06 0.00 0.81 0.01 0.01
-1.8: 3.16 1.43 0.06 0.01 1.02 0.03 0.01
-1.6: 2.32 1.27 0.07 0.01 0.44 0.09 0.01
-1.4: 1.59 0.82 0.09 0.00 0.29 0.08 0.01
-1.2: 0.77 0.14 0.09 0.00 0.38 0.01 0.00
-1.0: 0.78 0.12 0.12 0.00 0.39 0.00 0.00
-0.8: 0.65 0.07 0.14 0.00 0.30 0.00 0.00
-0.6: 0.63 0.05 0.16 0.00 0.29 0.00 0.00
-0.4: 0.43 0.02 0.13 0.00 0.19 0.00 0.00
-0.2: 0.30 0.01 0.10 0.00 0.13 0.00 0.00
0.0: 0.07 0.00 0.03 0.00 0.03 0.00 0.00
0.2: 0.01 0.00 0.00 0.00 0.00 0.00 0.00
2.4: 0.01 0.00 0.00 0.00 0.00 0.00 0.00
2.6: 0.03 0.00 0.00 0.00 0.00 0.00 0.00
2.8: 0.01 0.00 0.00 0.00 0.00 0.00 0.00
3.0: 0.01 0.00 0.00 0.00 0.00 0.00 0.00
3.2: 0.10 0.00 0.01 0.00 0.00 0.00 0.00
3.4: 0.09 0.00 0.01 0.00 0.00 0.00 0.00
3.6: 0.06 0.00 0.00 0.00 0.00 0.00 0.00
3.8: 0.20 0.01 0.02 0.00 0.00 0.00 0.00
4.0: 0.13 0.00 0.01 0.00 0.00 0.00 0.00
4.2: 0.24 0.01 0.02 0.00 0.00 0.00 0.00
4.4: 0.16 0.01 0.02 0.00 0.00 0.00 0.00
4.6: 0.25 0.01 0.04 0.00 0.00 0.00 0.00
4.8: 0.20 0.01 0.03 0.00 0.00 0.00 0.00
5.0: 0.16 0.01 0.02 0.00 0.00 0.00 0.00
5.2: 0.09 0.00 0.00 0.00 0.00 0.00 0.00
5.4: 0.12 0.00 0.00 0.00 0.00 0.00 0.01
5.6: 0.11 0.00 0.00 0.00 0.00 0.00 0.00
5.8: 0.37 0.01 0.01 0.01 0.01 0.00 0.02
6.0: 0.66 0.02 0.02 0.02 0.01 0.00 0.05
6.2: 0.57 0.02 0.02 0.02 0.01 0.00 0.07
6.4: 0.58 0.02 0.02 0.02 0.01 0.01 0.09
6.6: 0.69 0.02 0.02 0.03 0.01 0.01 0.08
6.8: 0.49 0.02 0.01 0.02 0.00 0.01 0.09
7.0: 0.87 0.03 0.02 0.04 0.01 0.01 0.16
7.2: 1.03 0.03 0.03 0.07 0.01 0.02 0.13
7.4: 0.96 0.03 0.03 0.08 0.01 0.02 0.13
7.6: 0.68 0.02 0.02 0.07 0.00 0.01 0.10
7.8: 0.79 0.02 0.03 0.07 0.01 0.02 0.11
8.0: 0.51 0.01 0.02 0.04 0.01 0.01 0.06
8.2: 0.50 0.01 0.02 0.05 0.01 0.01 0.06
8.4: 0.52 0.01 0.02 0.05 0.01 0.01 0.07
8.6: 0.49 0.01 0.02 0.04 0.00 0.01 0.07
8.8: 0.52 0.01 0.01 0.04 0.00 0.01 0.10

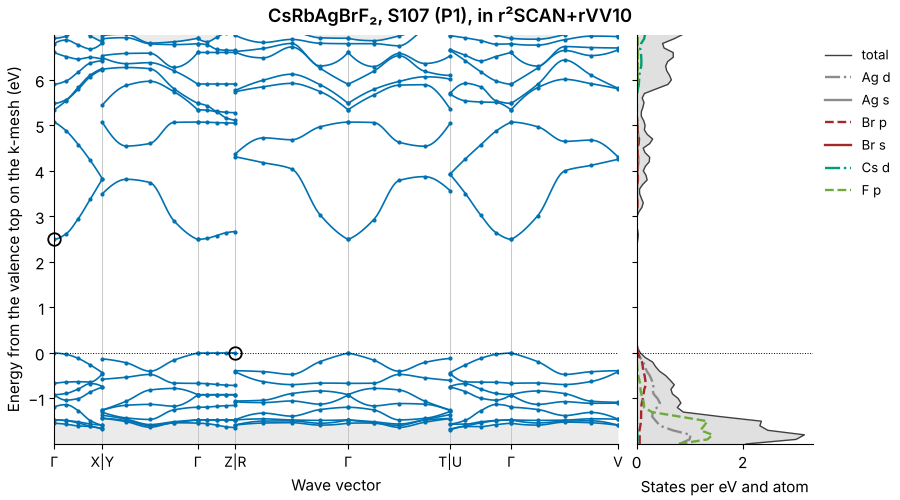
Bands and density of states of S107, in its cell of 12 atoms. The gap is 2.49 eV and direct to within 0.005 eV. The valence top lies at Z with most weight on Ag d, and the conduction bottom at Γ with most on Ag s. Dots are calculated levels and lines join them in order of energy; only 16 bands round the valence top were kept, and any others lie in the grey areas. Rings mark the band edges.

S117, an ordered state, has 54 atoms in the cell that was calculated.
Its relaxation, from the learned potential's structure, with the volume in Å³/atom, the pressure in GPa, the largest force in eV/Å and the energy in meV/atom above the last step's:
25.227 +0.19 0.074 +0.39
24.726 +0.72 0.075 +1.18
25.204 +0.03 0.011 0.00
Relaxed:
P1; a 3.916, b 15.311, c 23.071, α 79.7, β 90.0, γ 90.0
Cs 0.002 0.636 0.694
Cs 0.003 0.414 0.806
Cs 0.003 0.192 0.916
Cs 0.001 0.302 0.361
Cs 0.005 0.080 0.472
Cs 0.003 0.858 0.583
Cs 0.002 0.969 0.027
Cs 0.002 0.747 0.139
Cs 0.002 0.524 0.250
Rb 0.502 0.296 0.188
Rb 0.503 0.741 0.966
Rb 0.503 0.519 0.077
Rb 0.506 0.964 0.854
Rb 0.506 0.407 0.633
Rb 0.510 0.186 0.743
Rb 0.501 0.629 0.522
Rb 0.503 0.074 0.299
Rb 0.502 0.851 0.410
Ag 0.005 0.763 0.821
Ag 0.003 0.540 0.932
Ag 0.004 0.318 0.043
Ag 0.980 0.427 0.487
Ag 0.038 0.207 0.597
Ag 0.003 0.986 0.708
Ag 0.000 0.095 0.154
Ag 0.004 0.873 0.265
Ag 0.004 0.650 0.377
Br 0.582 0.178 0.070
Br 0.585 0.623 0.848
Br 0.424 0.401 0.959
Br 0.426 0.846 0.736
Br 0.517 0.289 0.514
Br 0.570 0.068 0.625
Br 0.431 0.510 0.404
Br 0.422 0.956 0.181
Br 0.583 0.733 0.293
F 0.504 0.829 0.054
F 0.005 0.839 0.897
F 0.500 0.606 0.165
F 0.003 0.617 0.008
F 0.502 0.384 0.276
F 0.003 0.394 0.119
F 0.501 0.496 0.721
F 0.002 0.503 0.563
F 0.504 0.274 0.831
F 0.011 0.282 0.673
F 0.501 0.052 0.943
F 0.008 0.061 0.785
F 0.503 0.162 0.387
F 0.002 0.171 0.230
F 0.503 0.940 0.498
F 0.002 0.949 0.341
F 0.504 0.718 0.610
F 0.002 0.726 0.452
Cs has 7 or 8 Br/F at 2.88–4.19 Å (uncounted ones from 3.89); Rb has 6 Br/F at 2.63–3.55 Å; Ag has 5 Br/F at 2.27–3.12 Å.
By those neighbours, the Cs polyhedra share corners, edges and faces with one another and form sheets; the Rb polyhedra share corners and edges with one another and form sheets; the Ag polyhedra share corners and edges with one another and form sheets. All the bonds between cations and anions together form a three-dimensional network.

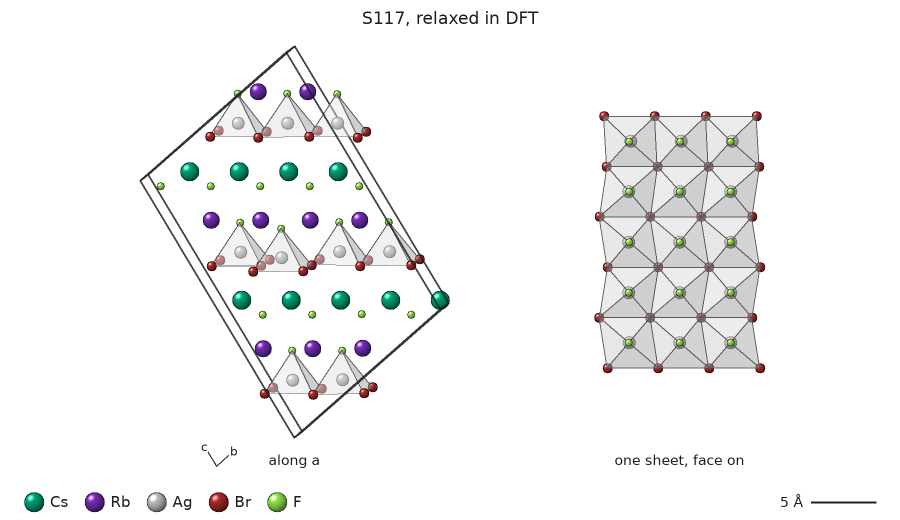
S117, relaxed in DFT, seen along a (left) and as one sheet, face on (right), with its conventional cell outlined. Polyhedra are drawn round Ag, and the bonds of Cs and Rb are left out.

Volume 25.20 Å³/atom. Energy +14.4 meV/atom above DFT's lowest, where the learned potential had +9.5 above its own lowest of these.
On the final k-mesh, 6×2×1, the largest force is 0.025 eV/Å.
The gap is 2.40 eV, and direct.
The valence top lies at k = (0.000, 0.000, 0.000) in the calculated cell's axes, and is 51% Br p and 47% Ag d. Its inverse masses along x, y and z are 1.57, -0.21 and -0.16 per electron mass.
The conduction bottom lies at k = (0.000, 0.000, 0.000) in the calculated cell's axes, and is 34% Ag s, 25% Br s, 10% Br p, 6% Cs s and 6% F p. Its inverse masses along x, y and z are 3.16, 2.37 and 2.00 per electron mass.
The relaxation and the bands in r²SCAN+rVV10 took 4464 s on 60 CPU cores (Intel(R) Xeon(R) Processor).
In our DFT code, on that code's own k-mesh, r²SCAN without rVV10 gives a gap of 2.46 eV and the hybrid with 35.6% exact exchange 5.09 eV. That share is 1/ε∞, with ε∞ = 2.81 from r²SCAN's linear response for a separately relaxed structure of the compound. Adding the shift gives 5.04 eV.
The density of states per eV and atom, smeared by 0.1 eV, against the energy in eV from the valence top. An orbital's share counts only what lies in the atoms' spheres. Energies with no states are left out. Columns: total, F p, Br p, Rb d, Ag d, Cs p, Cs d.
-7.6: 0.03 0.00 0.00 0.00 0.00 0.02 0.00
-7.4: 0.33 0.01 0.00 0.00 0.00 0.25 0.00
-7.2: 0.71 0.02 0.00 0.00 0.00 0.56 0.00
-7.0: 1.20 0.02 0.00 0.00 0.00 0.96 0.00
-6.8: 1.01 0.01 0.00 0.00 0.00 0.84 0.00
-6.6: 0.54 0.01 0.00 0.00 0.00 0.46 0.00
-6.4: 0.56 0.01 0.00 0.00 0.00 0.49 0.00
-6.2: 0.44 0.01 0.00 0.00 0.00 0.39 0.00
-6.0: 0.17 0.00 0.00 0.00 0.00 0.16 0.00
-5.8: 0.01 0.00 0.00 0.00 0.00 0.01 0.00
-4.6: 0.01 0.00 0.00 0.00 0.00 0.00 0.00
-4.4: 0.15 0.00 0.05 0.00 0.02 0.00 0.00
-4.2: 0.38 0.00 0.12 0.00 0.07 0.01 0.00
-4.0: 0.54 0.01 0.18 0.00 0.12 0.01 0.00
-3.8: 1.06 0.17 0.22 0.00 0.31 0.01 0.00
-3.6: 1.87 0.63 0.18 0.00 0.55 0.01 0.00
-3.4: 0.63 0.09 0.12 0.00 0.22 0.00 0.00
-3.2: 0.65 0.17 0.08 0.00 0.20 0.00 0.00
-3.0: 1.13 0.41 0.10 0.01 0.31 0.00 0.00
-2.8: 1.59 0.57 0.14 0.01 0.45 0.00 0.00
-2.6: 1.28 0.40 0.17 0.01 0.33 0.00 0.00
-2.4: 0.66 0.16 0.17 0.00 0.11 0.00 0.00
-2.2: 0.88 0.23 0.09 0.00 0.36 0.00 0.00
-2.0: 2.64 1.10 0.06 0.01 0.95 0.02 0.01
-1.8: 2.85 1.31 0.06 0.01 0.89 0.04 0.01
-1.6: 2.34 1.36 0.07 0.01 0.35 0.11 0.01
-1.4: 1.20 0.50 0.09 0.00 0.33 0.05 0.00
-1.2: 0.83 0.14 0.09 0.00 0.43 0.01 0.00
-1.0: 0.71 0.10 0.12 0.00 0.35 0.00 0.00
-0.8: 0.73 0.08 0.17 0.00 0.34 0.00 0.00
-0.6: 0.57 0.04 0.15 0.00 0.26 0.00 0.00
-0.4: 0.34 0.01 0.11 0.00 0.15 0.00 0.00
-0.2: 0.22 0.00 0.08 0.00 0.09 0.00 0.00
0.0: 0.07 0.00 0.03 0.00 0.03 0.00 0.00
2.4: 0.02 0.00 0.00 0.00 0.00 0.00 0.00
2.6: 0.02 0.00 0.00 0.00 0.00 0.00 0.00
2.8: 0.04 0.00 0.00 0.00 0.00 0.00 0.00
3.0: 0.04 0.00 0.00 0.00 0.00 0.00 0.00
3.2: 0.07 0.00 0.00 0.00 0.00 0.00 0.00
3.4: 0.11 0.00 0.01 0.00 0.00 0.00 0.00
3.6: 0.13 0.00 0.01 0.00 0.00 0.00 0.00
3.8: 0.11 0.00 0.01 0.00 0.00 0.00 0.00
4.0: 0.15 0.00 0.02 0.00 0.00 0.00 0.00
4.2: 0.22 0.01 0.03 0.00 0.00 0.00 0.00
4.4: 0.19 0.01 0.02 0.00 0.00 0.00 0.00
4.6: 0.28 0.01 0.04 0.00 0.00 0.00 0.00
4.8: 0.16 0.01 0.02 0.00 0.00 0.00 0.00
5.0: 0.15 0.01 0.01 0.00 0.00 0.00 0.00
5.2: 0.05 0.00 0.00 0.00 0.00 0.00 0.00
5.4: 0.13 0.00 0.00 0.00 0.00 0.00 0.01
5.6: 0.17 0.00 0.01 0.00 0.00 0.00 0.01
5.8: 0.39 0.01 0.01 0.01 0.01 0.00 0.03
6.0: 0.76 0.02 0.02 0.02 0.02 0.00 0.07
6.2: 0.55 0.02 0.02 0.02 0.01 0.00 0.06
6.4: 0.58 0.02 0.02 0.02 0.01 0.01 0.09
6.6: 0.52 0.02 0.01 0.02 0.01 0.01 0.09
6.8: 0.64 0.02 0.02 0.03 0.01 0.01 0.09
7.0: 0.96 0.03 0.03 0.05 0.01 0.02 0.14
7.2: 1.10 0.03 0.03 0.08 0.01 0.02 0.16
7.4: 0.92 0.03 0.03 0.08 0.01 0.02 0.13
7.6: 0.69 0.02 0.02 0.07 0.01 0.01 0.09
7.8: 0.55 0.02 0.02 0.05 0.00 0.01 0.07
8.0: 0.53 0.01 0.03 0.04 0.01 0.01 0.07
8.2: 0.54 0.02 0.02 0.05 0.01 0.01 0.07
8.4: 0.55 0.02 0.02 0.05 0.01 0.01 0.08

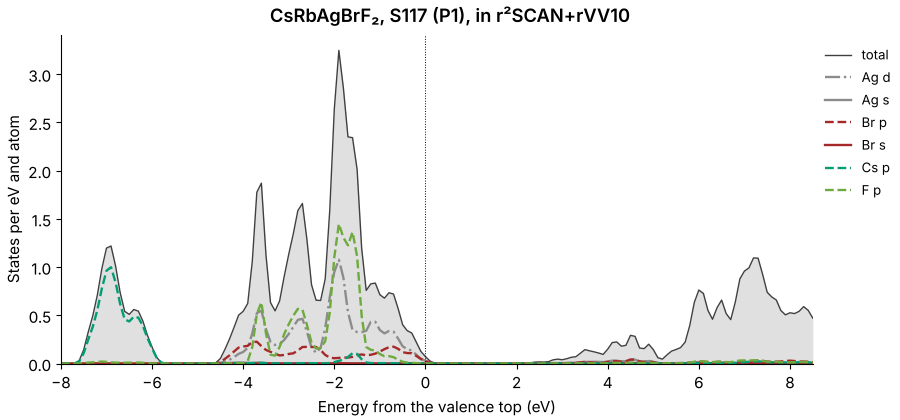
Density of states of S117, smeared by 0.1 eV. The gap on the k-mesh is 2.40 eV. The valence top has most weight on Br p, and the conduction bottom on Ag s. No bands along a path were calculated for this cell of 54 atoms.

S130, an ordered state of polymorph S107, has 12 atoms in the cell that was calculated.
Its relaxation, from the learned potential's structure, with the volume in Å³/atom, the pressure in GPa, the largest force in eV/Å and the energy in meV/atom above the last step's:
25.745 +0.11 0.063 +5.18
26.263 -0.28 0.060 +5.94
25.659 +0.09 0.018 +4.76
25.631 +0.05 0.023 +4.40
25.548 -0.05 0.055 +3.35
25.421 -0.09 0.102 +2.31
25.293 -0.11 0.120 +1.79
25.336 -0.13 0.073 +0.88
25.188 +0.04 0.027 +0.07
25.192 +0.07 0.011 0.00
Relaxed:
Pm; a 3.909, b 7.768, c 9.956, α 90.0, β 90.1, γ 90.0
Cs 2c 0.835 0.750 0.024
Rb 1a 0.333 0.000 0.673
Rb 1b 0.332 0.500 0.673
Ag 2c 0.833 0.750 0.405
Br 1a 0.255 0.000 0.319
Br 1b 0.410 0.500 0.319
F 1b 0.334 0.500 0.937
F 2c 0.833 0.750 0.633
F 1a 0.336 0.000 0.938
Cs has 7 Br/F at 2.88–4.17 Å (uncounted ones from 3.90); Rb has 6 Br/F at 2.63–3.54 Å; Ag has 5 Br/F at 2.27–3.10 Å.
By those neighbours, the Cs polyhedra share corners, edges and faces with one another and form sheets; the Rb polyhedra share corners and edges with one another and form sheets; the Ag polyhedra share corners and edges with one another and form sheets. All the bonds between cations and anions together form a three-dimensional network.

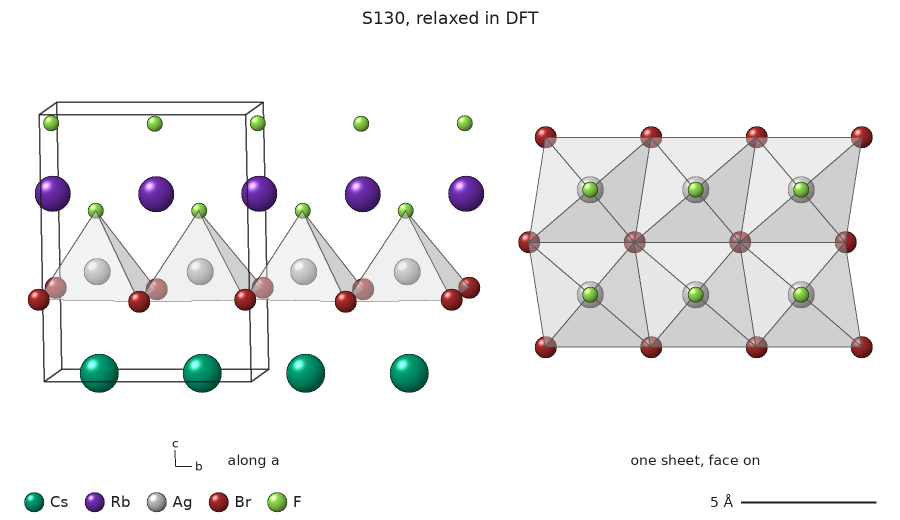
S130, relaxed in DFT, seen along a (left) and as one sheet, face on (right), with its conventional cell outlined. Polyhedra are drawn round Ag, and the bonds of Cs and Rb are left out.

Volume 25.19 Å³/atom. Energy +14.1 meV/atom above DFT's lowest, where the learned potential had +10.5 above its own lowest of these.
On the final k-mesh, 6×3×3, the largest force is 0.019 eV/Å.
The gap is 2.48 eV, and direct to within 0.005 eV.
The valence top lies at B, and is 48% Br p and 47% Ag d. Its inverse masses along x, y and z are 1.22, 0.77 and 0.03 per electron mass.
The conduction bottom lies at Γ, and is 32% Ag s, 25% Br s, 11% Br p, 7% Ag d and 6% Cs s. Its inverse masses along x, y and z are 3.01, 3.39 and 1.06 per electron mass.
The relaxation and the bands in r²SCAN+rVV10 took 7.69 CPU core-hours.
In our DFT code, on that code's own k-mesh, r²SCAN without rVV10 gives a gap of 2.53 eV and the hybrid with 35.6% exact exchange 5.16 eV. That share is 1/ε∞, with ε∞ = 2.81 from r²SCAN's linear response for a separately relaxed structure of the compound. Adding the shift gives 5.10 eV.
The r²SCAN and hybrid runs together took 0.24 CPU core-hours.
The bands nearest the valence top, in eV from it:
Γ: -0.94 -0.93 -0.67 0.00 2.48 5.05 5.35 5.47
Z: -0.76 -0.76 -0.45 -0.45 3.80 3.81 6.23 6.23
D: -0.76 -0.76 -0.45 -0.45 3.90 3.91 5.69 5.69
B: -0.94 -0.93 -0.72 0.00 2.65 5.03 5.10 5.28
A: -1.28 -1.27 -0.62 -0.11 3.51 5.03 5.35 6.01
E: -1.08 -1.08 -0.42 -0.42 4.34 4.34 5.76 5.76
C_2: -1.11 -1.11 -0.42 -0.41 4.28 4.28 5.81 5.82
Y_2: -1.27 -1.27 -0.60 -0.12 3.44 5.05 5.43 6.25
0.25 of the way from Γ to Z: -1.05 -0.90 -0.65 -0.03 2.60 4.86 5.54 5.56
0.5 of the way from Γ to Z: -1.02 -0.80 -0.65 -0.12 2.94 4.56 5.79 5.83
0.75 of the way from Γ to Z: -0.88 -0.69 -0.64 -0.27 3.37 4.21 6.08 6.08
0.25 of the way from Z to D: -0.76 -0.76 -0.45 -0.45 3.82 3.82 6.08 6.09
0.5 of the way from Z to D: -0.76 -0.76 -0.45 -0.45 3.85 3.86 5.89 5.89
0.75 of the way from Z to D: -0.76 -0.76 -0.45 -0.45 3.89 3.89 5.75 5.75
0.25 of the way from D to B: -0.86 -0.69 -0.64 -0.27 3.51 4.25 5.47 5.90
0.5 of the way from D to B: -1.00 -0.80 -0.66 -0.12 3.10 4.54 5.28 5.86
0.75 of the way from D to B: -1.05 -0.90 -0.68 -0.03 2.78 4.82 5.15 5.53
0.25 of the way from B to Γ: -0.94 -0.93 -0.71 0.00 2.62 5.03 5.16 5.29
0.5 of the way from B to Γ: -0.94 -0.93 -0.70 0.00 2.56 5.04 5.29 5.31
0.75 of the way from B to Γ: -0.94 -0.93 -0.68 0.00 2.50 5.04 5.33 5.42
0.25 of the way from Γ to A: -1.18 -0.79 -0.67 -0.17 2.91 5.04 5.67 5.79
0.5 of the way from Γ to A: -1.12 -0.82 -0.47 -0.42 3.78 4.59 5.89 5.95
0.75 of the way from Γ to A: -1.14 -1.07 -0.57 -0.20 3.83 4.53 5.89 6.05
0.25 of the way from A to E: -1.21 -1.21 -0.61 -0.13 3.53 5.02 5.49 6.00
0.5 of the way from A to E: -1.15 -1.14 -0.58 -0.19 3.65 4.96 5.77 6.03
0.75 of the way from A to E: -1.10 -1.09 -0.52 -0.30 3.93 4.74 5.80 5.83
0.25 of the way from E to Z: -1.05 -1.05 -0.57 -0.56 4.48 4.48 5.87 5.87
0.5 of the way from E to Z: -1.00 -1.00 -0.78 -0.76 4.50 4.50 6.11 6.15
0.75 of the way from E to Z: -0.81 -0.81 -0.65 -0.65 4.09 4.10 6.25 6.25
0.25 of the way from Z to C_2: -0.81 -0.81 -0.65 -0.65 4.08 4.08 6.39 6.39
0.5 of the way from Z to C_2: -1.01 -1.01 -0.77 -0.77 4.46 4.46 6.32 6.32
0.75 of the way from Z to C_2: -1.07 -1.07 -0.56 -0.56 4.42 4.42 5.95 5.95
0.25 of the way from C_2 to Y_2: -1.13 -1.12 -0.51 -0.30 3.87 4.71 5.81 5.91
0.5 of the way from C_2 to Y_2: -1.17 -1.16 -0.57 -0.20 3.59 4.96 5.88 6.03
0.75 of the way from C_2 to Y_2: -1.23 -1.23 -0.59 -0.14 3.47 5.04 5.57 6.22
0.25 of the way from Y_2 to Γ: -1.16 -1.07 -0.55 -0.21 3.77 4.53 5.87 6.26
0.5 of the way from Y_2 to Γ: -1.14 -0.82 -0.47 -0.42 3.73 4.57 5.96 6.24
0.75 of the way from Y_2 to Γ: -1.18 -0.79 -0.67 -0.17 2.89 5.04 5.74 5.81
The density of states per eV and atom, smeared by 0.1 eV, against the energy in eV from the valence top. An orbital's share counts only what lies in the atoms' spheres. Energies with no states are left out. Columns: total, F p, Br p, Ag d, Cs p.
-7.6: 0.01 0.00 0.00 0.00 0.01
-7.4: 0.21 0.01 0.00 0.00 0.16
-7.2: 0.57 0.02 0.00 0.00 0.44
-7.0: 1.16 0.02 0.00 0.00 0.92
-6.8: 1.12 0.01 0.00 0.00 0.93
-6.6: 0.51 0.01 0.00 0.00 0.43
-6.4: 0.74 0.01 0.00 0.00 0.64
-6.2: 0.40 0.01 0.00 0.00 0.35
-6.0: 0.24 0.00 0.00 0.00 0.22
-5.8: 0.04 0.00 0.00 0.00 0.04
-4.6: 0.01 0.00 0.00 0.00 0.00
-4.4: 0.10 0.00 0.03 0.01 0.00
-4.2: 0.33 0.00 0.11 0.06 0.00
-4.0: 0.60 0.00 0.20 0.13 0.01
-3.8: 0.73 0.07 0.18 0.22 0.00
-3.6: 2.04 0.64 0.23 0.61 0.01
-3.4: 0.76 0.17 0.12 0.25 0.00
-3.2: 0.51 0.11 0.08 0.17 0.00
-3.0: 1.07 0.37 0.10 0.29 0.00
-2.8: 1.45 0.52 0.12 0.42 0.00
-2.6: 1.52 0.50 0.18 0.41 0.00
-2.4: 0.72 0.18 0.18 0.13 0.00
-2.2: 0.77 0.20 0.11 0.28 0.00
-2.0: 2.19 0.85 0.06 0.84 0.01
-1.8: 3.10 1.41 0.06 0.99 0.04
-1.6: 2.33 1.29 0.07 0.42 0.09
-1.4: 1.50 0.76 0.08 0.29 0.07
-1.2: 0.80 0.14 0.09 0.41 0.01
-1.0: 0.78 0.11 0.12 0.39 0.00
-0.8: 0.65 0.07 0.15 0.30 0.00
-0.6: 0.63 0.05 0.17 0.28 0.00
-0.4: 0.39 0.02 0.12 0.17 0.00
-0.2: 0.29 0.01 0.10 0.12 0.00
0.0: 0.07 0.00 0.03 0.03 0.00
0.2: 0.01 0.00 0.00 0.00 0.00
2.4: 0.01 0.00 0.00 0.00 0.00
2.6: 0.03 0.00 0.00 0.00 0.00
3.0: 0.01 0.00 0.00 0.00 0.00
3.2: 0.11 0.00 0.01 0.00 0.00
3.4: 0.09 0.00 0.01 0.00 0.00
3.6: 0.05 0.00 0.00 0.00 0.00
3.8: 0.20 0.01 0.02 0.00 0.00
4.0: 0.13 0.00 0.01 0.00 0.00
4.2: 0.24 0.01 0.02 0.00 0.00
4.4: 0.15 0.01 0.02 0.00 0.00
4.6: 0.27 0.01 0.04 0.00 0.00
4.8: 0.18 0.01 0.02 0.00 0.00
5.0: 0.16 0.01 0.02 0.00 0.00
5.2: 0.08 0.00 0.00 0.00 0.00
5.4: 0.12 0.00 0.00 0.00 0.00
5.6: 0.10 0.00 0.00 0.00 0.00
5.8: 0.36 0.01 0.01 0.01 0.00
6.0: 0.68 0.02 0.02 0.02 0.00

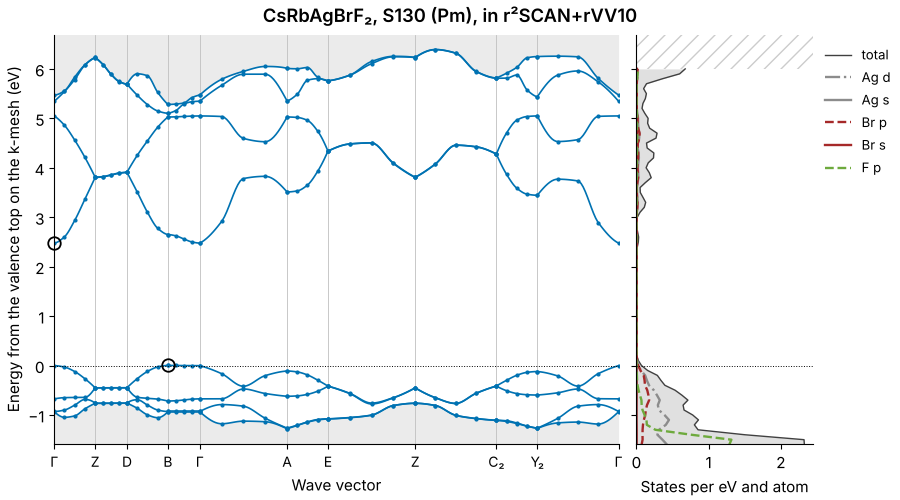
Bands and density of states of S130, in its cell of 12 atoms. The gap is 2.48 eV and direct to within 0.005 eV. The valence top lies at B with most weight on Br p, and the conduction bottom at Γ with most on Ag s. Dots are calculated levels and lines join them in order of energy; only 8 bands round the valence top were kept, and any others lie in the grey areas. Rings mark the band edges. The density of states is known only up to 6.0 eV, and is hatched above.

S132, an ordered state, has 24 atoms in the cell that was calculated.
Relaxed:
P1; a 3.945, b 7.793, c 20.006, α 94.9, β 90.1, γ 90.0
Cs 0.391 0.947 0.980
Cs 0.410 0.335 0.486
Cs 0.392 0.447 0.980
Cs 0.391 0.836 0.486
Rb 0.902 0.621 0.656
Rb 0.893 0.237 0.154
Rb 0.904 0.121 0.657
Rb 0.895 0.737 0.153
Ag 0.395 0.517 0.289
Ag 0.403 0.402 0.788
Ag 0.399 0.017 0.289
Ag 0.406 0.900 0.788
Br 0.994 0.661 0.831
Br 0.971 0.274 0.327
Br 0.811 0.161 0.832
Br 0.825 0.774 0.327
F 0.394 0.492 0.174
F 0.403 0.375 0.674
F 0.901 0.594 0.524
F 0.893 0.206 0.021
F 0.394 0.991 0.174
F 0.403 0.875 0.674
F 0.901 0.094 0.525
F 0.889 0.706 0.021
Cs has 6 Br/F at 2.85–3.92 Å (uncounted ones from 3.75); Rb has 6 Br/F at 2.63–3.51 Å; Ag has 5 Br/F at 2.28–3.18 Å.
By those neighbours, the Cs polyhedra share corners, edges and faces with one another and form sheets; the Rb polyhedra share corners and edges with one another and form sheets; the Ag polyhedra share corners and edges with one another and form sheets. All the bonds between cations and anions together form a three-dimensional network.
Volume 25.53 Å³/atom. Energy +17.6 meV/atom above DFT's lowest, where the learned potential had +10.5 above its own lowest of these.
On the final k-mesh, 6×3×2, the largest force is 0.037 eV/Å.
The gap is 2.25 eV, and direct.
The valence top lies at k = (0.000, 0.000, 0.000) in the calculated cell's axes, and is 49% Ag d and 46% Br p. Its inverse masses along x, y and z are 1.27, 0.95 and 0.00 per electron mass.
The conduction bottom lies at Γ, and is 32% Ag s, 24% Br s, 12% Br p, 8% Ag d and 6% F p. Its inverse masses along x, y and z are 2.93, 3.36 and 0.80 per electron mass.
The relaxation and the bands in r²SCAN+rVV10 took 20.5 CPU core-hours.
In our DFT code, on that code's own k-mesh, r²SCAN without rVV10 gives a gap of 2.31 eV and the hybrid with 35.6% exact exchange 4.95 eV. That share is 1/ε∞, with ε∞ = 2.81 from r²SCAN's linear response for a separately relaxed structure of the compound. Adding the shift gives 4.89 eV.
The r²SCAN and hybrid runs together took 0.58 CPU core-hours.

S164, an ordered state, has 48 atoms in the cell that was calculated.
Its relaxation, from the learned potential's structure, with the volume in Å³/atom, the pressure in GPa, the largest force in eV/Å and the energy in meV/atom above the last step's:
25.395 +0.14 0.089 +0.45
24.891 +0.65 0.093 +1.02
25.323 +0.02 0.023 0.00
Relaxed:
P1; a 7.774, b 7.840, c 20.299, α 89.3, β 79.3, γ 90.0
Cs 0.407 0.421 0.016
Cs 0.672 0.418 0.512
Cs 0.904 0.420 0.016
Cs 0.239 0.177 0.839
Cs 0.410 0.918 0.013
Cs 0.672 0.918 0.510
Cs 0.905 0.917 0.013
Cs 0.170 0.921 0.514
Rb 0.505 0.174 0.337
Rb 0.743 0.180 0.835
Rb 0.005 0.174 0.339
Rb 0.176 0.419 0.503
Rb 0.504 0.675 0.339
Rb 0.741 0.675 0.837
Rb 0.005 0.674 0.338
Rb 0.241 0.677 0.836
Ag 0.318 0.429 0.206
Ag 0.555 0.435 0.699
Ag 0.819 0.431 0.205
Ag 0.063 0.432 0.697
Ag 0.318 0.929 0.204
Ag 0.561 0.936 0.701
Ag 0.821 0.930 0.204
Ag 0.051 0.926 0.701
Br 0.591 0.137 0.160
Br 0.830 0.143 0.658
Br 0.089 0.221 0.165
Br 0.331 0.228 0.653
Br 0.588 0.638 0.162
Br 0.831 0.641 0.656
Br 0.089 0.719 0.161
Br 0.331 0.728 0.661
F 0.264 0.425 0.320
F 0.437 0.174 0.468
F 0.508 0.434 0.813
F 0.680 0.174 0.968
F 0.764 0.425 0.319
F 0.948 0.177 0.471
F 0.998 0.435 0.811
F 0.174 0.170 0.978
F 0.265 0.925 0.317
F 0.435 0.664 0.471
F 0.509 0.922 0.816
F 0.678 0.669 0.971
F 0.765 0.924 0.319
F 0.949 0.665 0.470
F 0.994 0.921 0.815
F 0.179 0.668 0.969
Cs has 6 to 8 Br/F at 2.78–4.14 Å (uncounted ones from 3.81); Rb has 5 or 6 Br/F at 2.62–3.77 Å (uncounted ones from 3.65); Ag has 4 or 5 Br/F at 2.27–3.16 Å (uncounted ones from 3.24).
By those neighbours, the Cs polyhedra share corners, edges and faces with one another and form sheets; the Rb polyhedra share corners and edges with one another and form sheets; the Ag polyhedra share corners and edges with one another and form sheets. All the bonds between cations and anions together form a three-dimensional network.

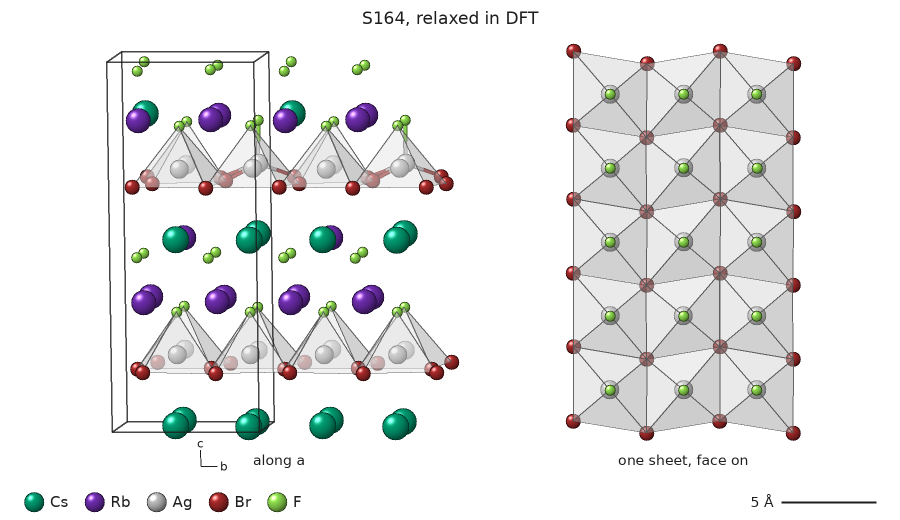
S164, relaxed in DFT, seen along a (left) and as one sheet, face on (right), with its conventional cell outlined. Polyhedra are drawn round Ag where four to nine neighbours enclose it, and the bonds of Cs and Rb are left out.

Volume 25.32 Å³/atom. Energy +16.9 meV/atom above DFT's lowest, where the learned potential had +11.4 above its own lowest of these.
On the final k-mesh, 3×3×2, the largest force is 0.038 eV/Å.
The gap is 2.39 eV, and direct.
The valence top lies at k = (0.000, 0.000, 0.000) in the calculated cell's axes, and is 48% Ag d, 47% Br p and 3% F p. Its inverse masses along x, y and z are 0.68, 1.05 and 0.00 per electron mass.
The conduction bottom lies at k = (0.000, 0.000, 0.000) in the calculated cell's axes, and is 32% Ag s, 24% Br s, 11% Br p, 7% Ag d and 6% Cs s. Its inverse masses along x, y and z are 3.37, 2.96 and 0.70 per electron mass.
The relaxation and the bands in r²SCAN+rVV10 took 2096 s on 60 CPU cores (AMD EPYC).
In our DFT code, on that code's own k-mesh, r²SCAN without rVV10 gives a gap of 2.45 eV and the hybrid with 35.6% exact exchange 5.08 eV. That share is 1/ε∞, with ε∞ = 2.81 from r²SCAN's linear response for a separately relaxed structure of the compound. Adding the shift gives 5.02 eV.
The density of states per eV and atom, smeared by 0.1 eV, against the energy in eV from the valence top. An orbital's share counts only what lies in the atoms' spheres. Energies with no states are left out. Columns: total, F p, Br p, Rb d, Ag d, Cs p, Cs d.
-7.6: 0.06 0.00 0.00 0.00 0.00 0.05 0.00
-7.4: 0.32 0.01 0.00 0.00 0.00 0.25 0.00
-7.2: 0.78 0.02 0.00 0.00 0.00 0.61 0.00
-7.0: 0.98 0.01 0.00 0.00 0.00 0.80 0.00
-6.8: 0.99 0.02 0.00 0.00 0.00 0.81 0.00
-6.6: 1.06 0.02 0.00 0.00 0.00 0.88 0.00
-6.4: 0.49 0.01 0.00 0.00 0.00 0.42 0.00
-6.2: 0.24 0.00 0.00 0.00 0.00 0.22 0.00
-6.0: 0.08 0.00 0.00 0.00 0.00 0.07 0.00
-4.6: 0.03 0.00 0.01 0.00 0.00 0.00 0.00
-4.4: 0.17 0.00 0.06 0.00 0.03 0.00 0.00
-4.2: 0.46 0.00 0.15 0.00 0.09 0.01 0.00
-4.0: 0.57 0.01 0.18 0.00 0.14 0.00 0.00
-3.8: 1.24 0.28 0.21 0.00 0.37 0.01 0.00
-3.6: 1.64 0.50 0.19 0.00 0.49 0.01 0.00
-3.4: 0.59 0.11 0.10 0.00 0.21 0.00 0.00
-3.2: 0.71 0.20 0.09 0.00 0.21 0.00 0.00
-3.0: 1.13 0.41 0.10 0.01 0.31 0.00 0.00
-2.8: 1.57 0.55 0.15 0.01 0.44 0.01 0.00
-2.6: 1.13 0.33 0.17 0.00 0.29 0.02 0.00
-2.4: 0.81 0.21 0.16 0.00 0.20 0.01 0.00
-2.2: 1.13 0.32 0.09 0.00 0.48 0.01 0.00
-2.0: 2.67 1.16 0.06 0.01 0.90 0.02 0.01
-1.8: 2.76 1.33 0.06 0.01 0.78 0.05 0.01
-1.6: 2.36 1.33 0.08 0.01 0.39 0.10 0.01
-1.4: 1.03 0.38 0.09 0.00 0.32 0.03 0.00
-1.2: 0.79 0.13 0.10 0.00 0.41 0.01 0.00
-1.0: 0.68 0.09 0.12 0.00 0.33 0.00 0.00
-0.8: 0.67 0.07 0.16 0.00 0.30 0.00 0.00
-0.6: 0.57 0.04 0.15 0.00 0.25 0.00 0.00
-0.4: 0.41 0.02 0.13 0.00 0.18 0.00 0.00
-0.2: 0.21 0.01 0.07 0.00 0.09 0.00 0.00
0.0: 0.04 0.00 0.01 0.00 0.02 0.00 0.00
2.4: 0.02 0.00 0.00 0.00 0.00 0.00 0.00
2.6: 0.02 0.00 0.00 0.00 0.00 0.00 0.00
3.0: 0.04 0.00 0.00 0.00 0.00 0.00 0.00
3.2: 0.09 0.00 0.01 0.00 0.00 0.00 0.00
3.4: 0.07 0.00 0.01 0.00 0.00 0.00 0.00
3.6: 0.12 0.00 0.01 0.00 0.00 0.00 0.00
3.8: 0.16 0.00 0.02 0.00 0.00 0.00 0.00
4.0: 0.17 0.00 0.02 0.00 0.00 0.00 0.00
4.2: 0.22 0.01 0.02 0.00 0.00 0.00 0.00
4.4: 0.19 0.01 0.02 0.00 0.00 0.00 0.00
4.6: 0.23 0.01 0.03 0.00 0.00 0.00 0.00
4.8: 0.20 0.01 0.03 0.00 0.00 0.00 0.00
5.0: 0.14 0.01 0.01 0.00 0.00 0.00 0.00
5.2: 0.09 0.00 0.00 0.00 0.00 0.00 0.00
5.4: 0.12 0.00 0.00 0.00 0.00 0.00 0.01
5.6: 0.25 0.01 0.01 0.01 0.00 0.00 0.02
5.8: 0.56 0.02 0.01 0.02 0.01 0.00 0.04
6.0: 0.58 0.02 0.02 0.02 0.01 0.00 0.06
6.2: 0.56 0.02 0.02 0.02 0.01 0.01 0.08
6.4: 0.63 0.02 0.02 0.02 0.01 0.01 0.09
6.6: 0.58 0.02 0.02 0.02 0.01 0.01 0.08
6.8: 0.75 0.02 0.02 0.04 0.01 0.01 0.12
7.0: 0.89 0.03 0.02 0.06 0.01 0.02 0.13
7.2: 0.95 0.03 0.03 0.07 0.01 0.02 0.13
7.4: 0.81 0.02 0.02 0.07 0.01 0.02 0.11
7.6: 0.75 0.02 0.03 0.07 0.01 0.02 0.10
7.8: 0.56 0.02 0.02 0.05 0.01 0.01 0.07

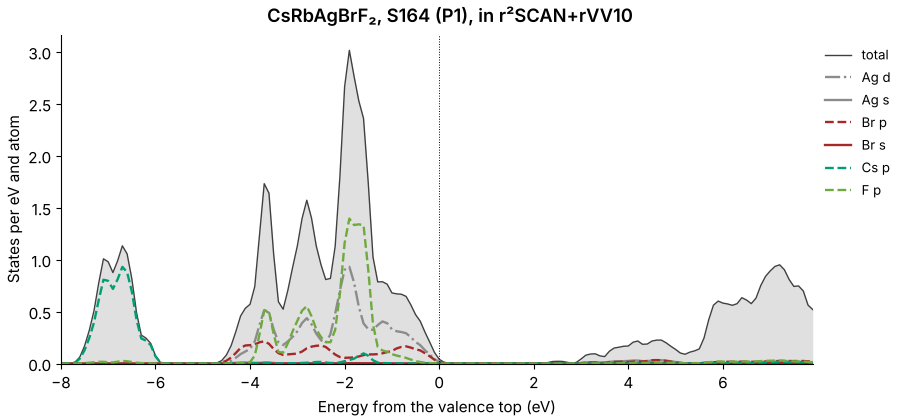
Density of states of S164, smeared by 0.1 eV. The gap on the k-mesh is 2.39 eV. The valence top has most weight on Ag d, and the conduction bottom on Ag s. No bands along a path were calculated for this cell of 48 atoms.

S169, an ordered state, has 48 atoms in the cell that was calculated.
Relaxed:
P1; a 7.785, b 7.856, c 20.280, α 100.9, β 90.2, γ 90.0
Cs 0.495 0.944 0.779
Cs 0.991 0.944 0.780
Cs 0.985 0.249 0.279
Cs 0.738 0.086 0.451
Cs 0.487 0.246 0.275
Cs 0.495 0.443 0.778
Cs 0.991 0.443 0.778
Cs 0.984 0.744 0.275
Rb 0.247 0.773 0.952
Rb 0.745 0.774 0.954
Rb 0.239 0.083 0.451
Rb 0.246 0.274 0.951
Rb 0.746 0.276 0.955
Rb 0.738 0.588 0.454
Rb 0.486 0.748 0.281
Rb 0.240 0.586 0.448
Ag 0.999 0.402 0.586
Ag 0.484 0.401 0.587
Ag 0.497 0.593 0.088
Ag 0.999 0.591 0.086
Ag 0.990 0.898 0.588
Ag 0.491 0.898 0.588
Ag 0.494 0.092 0.086
Ag 0.000 0.085 0.086
Br 0.741 0.118 0.636
Br 0.240 0.203 0.627
Br 0.243 0.322 0.125
Br 0.746 0.416 0.134
Br 0.742 0.615 0.631
Br 0.242 0.705 0.627
Br 0.249 0.823 0.129
Br 0.745 0.914 0.130
F 0.495 0.034 0.972
F 0.243 0.712 0.819
F 0.997 0.033 0.972
F 0.743 0.715 0.822
F 0.998 0.353 0.471
F 0.728 0.007 0.312
F 0.479 0.353 0.473
F 0.242 0.011 0.318
F 0.495 0.534 0.974
F 0.243 0.213 0.818
F 0.997 0.534 0.973
F 0.743 0.217 0.824
F 0.995 0.839 0.474
F 0.728 0.525 0.322
F 0.482 0.840 0.474
F 0.243 0.523 0.314
Cs has 6 or 7 Br/F at 2.76–4.07 Å (uncounted ones from 3.82); Rb has 5 or 6 Br/F at 2.63–3.74 Å (uncounted ones from 3.84); Ag has 4 or 5 Br/F at 2.27–3.21 Å (uncounted ones from 3.20).
By those neighbours, the Cs polyhedra share corners, edges and faces with one another and form sheets; the Rb polyhedra share corners and edges with one another and form sheets; the Ag polyhedra share corners and edges with one another and form sheets. All the bonds between cations and anions together form a three-dimensional network.
Volume 25.37 Å³/atom. Energy +17.4 meV/atom above DFT's lowest, where the learned potential had +11.6 above its own lowest of these.
On the final k-mesh, 3×3×2, the largest force is 0.028 eV/Å.
The gap is 2.54 eV, and direct.
The valence top lies at k = (0.000, 0.000, 0.000) in the calculated cell's axes, and is 48% Ag d, 46% Br p and 3% F p, 2-fold degenerate or nearly so. Its inverse masses along x, y and z, as a mean over those bands, are 0.66, 1.02 and 0.01 per electron mass.
The conduction bottom lies at k = (0.000, 0.000, 0.000) in the calculated cell's axes, and is 31% Ag s, 24% Br s, 12% Br p, 8% Ag d and 6% Cs s. Its inverse masses along x, y and z are 3.37, 2.93 and 1.02 per electron mass.
The relaxation and the bands in r²SCAN+rVV10 took 3904 s on 60 CPU cores (Intel(R) Xeon(R) Processor).
In our DFT code, on that code's own k-mesh, r²SCAN without rVV10 gives a gap of 2.59 eV and the hybrid with 35.6% exact exchange 5.24 eV. That share is 1/ε∞, with ε∞ = 2.81 from r²SCAN's linear response for a separately relaxed structure of the compound. Adding the shift gives 5.18 eV.

S174, an ordered state, has 12 atoms in the cell that was calculated.
Relaxed:
Pmn21; a 4.066, b 10.202, c 7.295, α 90.0, β 90.0, γ 90.0
Cs 2a 0.000 0.183 0.176
Rb 2a 0.500 0.860 0.169
Ag 2a 0.000 0.562 0.348
Br 2a 0.000 0.583 0.975
F 2a 0.000 0.777 0.400
F 2a 0.000 0.944 0.928
Cs has 7 Br/F at 2.89–3.81 Å; Rb has 7 Br/F at 2.75–3.76 Å; Ag has 4 Br/F at 2.23–2.73 Å.
By those neighbours, the Cs polyhedra share corners and faces with one another and form sheets; the Rb polyhedra share corners and faces with one another and form sheets; the Ag polyhedra share corners with one another and form sheets. All the bonds between cations and anions together form a three-dimensional network.
Volume 25.22 Å³/atom. Energy +18.4 meV/atom above DFT's lowest, where the learned potential had +11.8 above its own lowest of these.
On the final k-mesh, 6×3×3, the largest force is 0.009 eV/Å.
The gap is 2.61 eV, and direct.
The valence top lies at Γ, and is 52% Ag d and 45% Br p. Its inverse masses along x, y and z are 1.40, 0.01 and 0.56 per electron mass.
The conduction bottom lies at Γ, and is 28% Ag s, 24% Br s, 13% Br p, 10% Cs s and 9% F p. Its inverse masses along x, y and z are 2.66, 1.25 and 2.33 per electron mass.
The relaxation and the bands in r²SCAN+rVV10 took 4.78 CPU core-hours.
In our DFT code, on that code's own k-mesh, r²SCAN without rVV10 gives a gap of 2.68 eV and the hybrid with 35.6% exact exchange 5.37 eV. That share is 1/ε∞, with ε∞ = 2.81 from r²SCAN's linear response for a separately relaxed structure of the compound. Adding the shift gives 5.30 eV.

S180, an ordered state, has 12 atoms in the cell that was calculated.
Relaxed:
P1; a 3.946, b 7.831, c 10.177, α 80.0, β 90.0, γ 90.0
Cs 0.234 0.003 0.016
Cs 0.217 0.503 0.015
Rb 0.724 0.831 0.678
Rb 0.727 0.331 0.678
Ag 0.228 0.642 0.411
Ag 0.222 0.142 0.411
Br 0.800 0.907 0.336
Br 0.650 0.408 0.336
F 0.725 0.770 0.942
F 0.226 0.590 0.640
F 0.726 0.270 0.942
F 0.226 0.090 0.640
Cs has 6 Br/F at 2.85–3.91 Å (uncounted ones from 3.76); Rb has 6 Br/F at 2.64–3.44 Å; Ag has 5 Br/F at 2.30–3.10 Å.
By those neighbours, the Cs polyhedra share corners, edges and faces with one another and form sheets; the Rb polyhedra share corners and edges with one another and form sheets; the Ag polyhedra share corners and edges with one another and form sheets. All the bonds between cations and anions together form a three-dimensional network.
Volume 25.81 Å³/atom. Energy +20.6 meV/atom above DFT's lowest, where the learned potential had +11.9 above its own lowest of these.
On the final k-mesh, 6×3×3, the largest force is 0.021 eV/Å.
The gap is 2.33 eV, and direct to within 0.005 eV.
The valence top lies at Y, and is 49% Ag d and 46% Br p. Its inverse masses along x, y and z are 1.30, 0.98 and 0.03 per electron mass.
The conduction bottom lies at Γ, and is 34% Ag s, 26% Br s, 9% Br p, 8% Ag d and 6% F p. Its inverse masses along x, y and z are 3.12, 3.51 and 0.92 per electron mass.
The relaxation and the bands in r²SCAN+rVV10 took 1075 s on 16 CPU cores (Intel(R) Xeon(R) Processor @ 2.80GHz).
In our DFT code, on that code's own k-mesh, r²SCAN without rVV10 gives a gap of 2.39 eV and the hybrid with 35.6% exact exchange 5.02 eV. That share is 1/ε∞, with ε∞ = 2.81 from r²SCAN's linear response for a separately relaxed structure of the compound. Adding the shift gives 4.96 eV.

S191, an ordered state, has 12 atoms in the cell that was calculated.
Its relaxation, from the learned potential's structure, with the volume in Å³/atom, the pressure in GPa, the largest force in eV/Å and the energy in meV/atom above the last step's:
25.013 +0.15 0.082 +0.61
25.516 -0.33 0.078 +1.32
24.994 +0.03 0.029 +0.03
25.018 -0.01 0.009 0.00
Relaxed:
Pm; a 6.895, b 4.219, c 10.346, α 90.0, β 93.9, γ 90.0
Cs 1b 0.706 0.500 0.227
Cs 1a 0.749 0.000 0.572
Rb 1a 0.298 0.000 0.759
Rb 1b 0.233 0.500 0.440
Ag 1a 0.194 0.000 0.177
Ag 1b 0.895 0.500 0.858
Br 1a 0.720 0.000 0.946
Br 1b 0.236 0.500 0.028
F 1b 0.493 0.500 0.644
F 1a 0.455 0.000 0.341
F 1a 0.985 0.000 0.340
F 1b 0.036 0.500 0.667
Cs has 7 or 8 Br/F at 2.88–4.31 Å; Rb has 6 or 7 Br/F at 2.67–3.54 Å; Ag has 4 Br/F at 2.26–2.84 Å.
By those neighbours, the Cs polyhedra share corners, edges and faces with one another and form a three-dimensional network; the Rb polyhedra share edges and faces with one another and form chains; the Ag polyhedra share corners with one another and form chains. All the bonds between cations and anions together form a three-dimensional network.

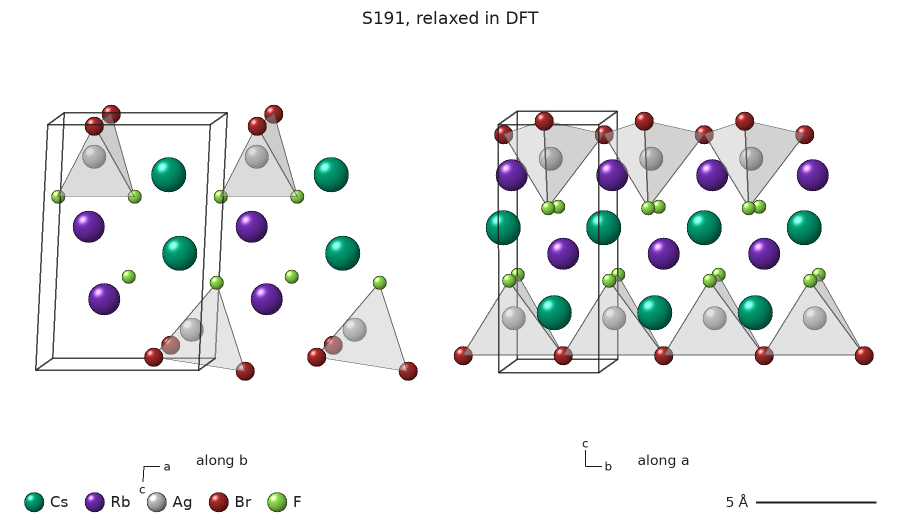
S191, relaxed in DFT, seen along b (left) and along a (right), with its conventional cell outlined. Polyhedra are drawn round Ag, and the bonds of Cs and Rb are left out.

Volume 25.02 Å³/atom. Energy +14.5 meV/atom above DFT's lowest, where the learned potential had +12.4 above its own lowest of these.
On the final k-mesh, 6×4×3, the largest force is 0.015 eV/Å.
The gap is 2.79 eV, and direct to within 0.005 eV.
The valence top lies at Γ, and is 52% Ag d and 44% Br p. Its inverse masses along x, y and z are 0.28, 2.13 and 0.02 per electron mass.
The conduction bottom lies at Γ, and is 26% Ag s, 20% Br s, 15% Rb s, 14% Cs s and 8% Br p. Its inverse masses along x, y and z are 2.35, 2.78 and 1.90 per electron mass.
The relaxation and the bands in r²SCAN+rVV10 took 4.27 CPU core-hours.
In our DFT code, on that code's own k-mesh, r²SCAN without rVV10 gives a gap of 2.86 eV and the hybrid with 35.6% exact exchange 5.56 eV. That share is 1/ε∞, with ε∞ = 2.81 from r²SCAN's linear response for a separately relaxed structure of the compound. Adding the shift gives 5.49 eV.
The r²SCAN and hybrid runs together took 0.19 CPU core-hours.
The bands nearest the valence top, in eV from it:
Γ: -0.73 -0.41 -0.36 0.00 2.79 4.24 5.45 5.54
Z: -1.24 -1.20 -0.86 -0.75 4.73 4.93 5.52 5.77
D: -1.25 -1.20 -0.87 -0.75 4.97 5.01 5.48 5.79
B: -0.74 -0.40 -0.36 0.00 3.13 4.03 5.15 5.39
A: -0.72 -0.65 -0.30 -0.12 3.80 4.11 5.56 5.59
E: -1.21 -1.19 -0.82 -0.59 4.68 4.82 5.47 5.70
C_2: -1.18 -1.13 -0.83 -0.60 4.61 4.68 5.57 5.61
Y_2: -0.71 -0.64 -0.30 -0.12 3.73 3.99 5.36 5.70
0.25 of the way from Γ to Z: -0.87 -0.51 -0.39 -0.23 3.12 4.45 5.55 5.74
0.5 of the way from Γ to Z: -0.99 -0.68 -0.60 -0.57 3.82 4.80 5.57 5.87
0.75 of the way from Γ to Z: -1.16 -0.96 -0.85 -0.69 4.52 4.89 5.48 5.83
0.25 of the way from Z to D: -1.24 -1.20 -0.87 -0.75 4.76 4.93 5.52 5.78
0.5 of the way from Z to D: -1.24 -1.20 -0.87 -0.75 4.84 4.95 5.52 5.79
0.75 of the way from Z to D: -1.25 -1.20 -0.87 -0.75 4.95 4.97 5.50 5.79
0.25 of the way from D to B: -1.15 -0.97 -0.85 -0.69 4.68 4.81 5.65 5.87
0.5 of the way from D to B: -0.99 -0.69 -0.60 -0.57 4.06 4.49 5.71 5.84
0.75 of the way from D to B: -0.86 -0.51 -0.39 -0.24 3.44 4.17 5.40 5.56
0.25 of the way from B to Γ: -0.74 -0.40 -0.36 0.00 3.07 4.08 5.14 5.47
0.5 of the way from B to Γ: -0.74 -0.41 -0.36 0.00 2.94 4.18 5.18 5.60
0.75 of the way from B to Γ: -0.74 -0.41 -0.36 0.00 2.83 4.23 5.31 5.63
0.25 of the way from Γ to A: -0.73 -0.42 -0.40 -0.01 2.93 4.21 5.29 5.69
0.5 of the way from Γ to A: -0.73 -0.53 -0.36 -0.05 3.29 4.15 5.28 5.72
0.75 of the way from Γ to A: -0.72 -0.62 -0.32 -0.10 3.65 4.11 5.41 5.66
0.25 of the way from A to E: -0.81 -0.70 -0.42 -0.20 3.97 4.28 5.70 5.78
0.5 of the way from A to E: -1.02 -0.81 -0.61 -0.41 4.28 4.58 5.94 5.96
0.75 of the way from A to E: -1.11 -1.01 -0.78 -0.56 4.54 4.78 5.68 5.83
0.25 of the way from E to Z: -1.21 -1.19 -0.83 -0.62 4.69 4.81 5.54 5.70
0.5 of the way from E to Z: -1.21 -1.19 -0.84 -0.67 4.75 4.77 5.63 5.70
0.75 of the way from E to Z: -1.23 -1.20 -0.86 -0.73 4.74 4.86 5.55 5.79
0.25 of the way from Z to C_2: -1.22 -1.20 -0.86 -0.73 4.72 4.85 5.51 5.76
0.5 of the way from Z to C_2: -1.20 -1.18 -0.85 -0.68 4.70 4.72 5.53 5.70
0.75 of the way from Z to C_2: -1.19 -1.15 -0.84 -0.62 4.64 4.68 5.58 5.61
0.25 of the way from C_2 to Y_2: -1.09 -0.97 -0.79 -0.56 4.51 4.75 5.57 5.83
0.5 of the way from C_2 to Y_2: -1.02 -0.77 -0.60 -0.42 4.26 4.59 5.79 5.93
0.75 of the way from C_2 to Y_2: -0.81 -0.67 -0.42 -0.21 3.90 4.21 5.52 5.85
0.25 of the way from Y_2 to Γ: -0.72 -0.60 -0.32 -0.10 3.53 4.07 5.36 5.71
0.5 of the way from Y_2 to Γ: -0.72 -0.52 -0.36 -0.05 3.19 4.16 5.36 5.63
0.75 of the way from Y_2 to Γ: -0.73 -0.41 -0.40 -0.01 2.90 4.22 5.41 5.56
The density of states per eV and atom, smeared by 0.1 eV, against the energy in eV from the valence top. An orbital's share counts only what lies in the atoms' spheres. Energies with no states are left out. Columns: total, F p, Br p, Ag d, Cs p, Cs d.
-7.8: 0.05 0.00 0.00 0.00 0.04 0.00
-7.6: 0.74 0.01 0.00 0.00 0.59 0.00
-7.4: 0.94 0.01 0.00 0.00 0.76 0.00
-7.2: 0.81 0.01 0.00 0.00 0.67 0.00
-7.0: 1.51 0.04 0.00 0.00 1.24 0.00
-6.8: 0.78 0.02 0.00 0.00 0.65 0.00
-6.6: 0.14 0.00 0.00 0.00 0.12 0.00
-6.4: 0.01 0.00 0.00 0.00 0.01 0.00
-4.2: 0.07 0.01 0.02 0.01 0.00 0.00
-4.0: 0.82 0.21 0.15 0.16 0.01 0.00
-3.8: 1.27 0.30 0.22 0.34 0.01 0.00
-3.6: 1.64 0.38 0.29 0.47 0.02 0.00
-3.4: 1.37 0.42 0.20 0.32 0.02 0.00
-3.2: 1.24 0.44 0.14 0.28 0.02 0.00
-3.0: 1.77 0.77 0.16 0.34 0.04 0.01
-2.8: 1.83 0.86 0.17 0.29 0.05 0.01
-2.6: 1.43 0.68 0.14 0.21 0.03 0.00
-2.4: 1.00 0.53 0.08 0.12 0.03 0.00
-2.2: 0.37 0.13 0.01 0.15 0.00 0.00
-2.0: 1.76 0.85 0.01 0.52 0.03 0.01
-1.8: 2.44 1.05 0.03 0.88 0.04 0.01
-1.6: 1.15 0.29 0.07 0.57 0.01 0.00
-1.4: 0.64 0.11 0.06 0.34 0.00 0.00
-1.2: 0.88 0.09 0.15 0.43 0.00 0.00
-1.0: 1.06 0.13 0.18 0.53 0.00 0.00
-0.8: 0.97 0.11 0.18 0.49 0.00 0.00
-0.6: 0.79 0.06 0.19 0.38 0.00 0.00
-0.4: 0.49 0.02 0.14 0.22 0.00 0.00
-0.2: 0.24 0.01 0.07 0.11 0.00 0.00
0.0: 0.09 0.00 0.03 0.04 0.00 0.00
0.2: 0.01 0.00 0.00 0.00 0.00 0.00
2.8: 0.01 0.00 0.00 0.00 0.00 0.00
3.0: 0.02 0.00 0.00 0.00 0.00 0.00
3.2: 0.04 0.00 0.00 0.00 0.00 0.00
3.4: 0.07 0.00 0.00 0.00 0.00 0.00
3.6: 0.10 0.00 0.01 0.00 0.00 0.00
3.8: 0.11 0.01 0.01 0.00 0.00 0.00
4.0: 0.11 0.01 0.01 0.00 0.00 0.00
4.2: 0.16 0.01 0.02 0.00 0.00 0.00
4.4: 0.39 0.02 0.04 0.00 0.00 0.01
4.6: 0.24 0.01 0.02 0.00 0.00 0.01
4.8: 0.34 0.02 0.03 0.01 0.00 0.01
5.0: 0.08 0.00 0.01 0.00 0.00 0.00
5.2: 0.05 0.00 0.00 0.00 0.00 0.00
5.4: 0.21 0.01 0.00 0.00 0.00 0.02
5.6: 0.63 0.02 0.01 0.01 0.01 0.08
5.8: 0.69 0.02 0.01 0.01 0.01 0.08
6.0: 0.59 0.02 0.01 0.01 0.01 0.07

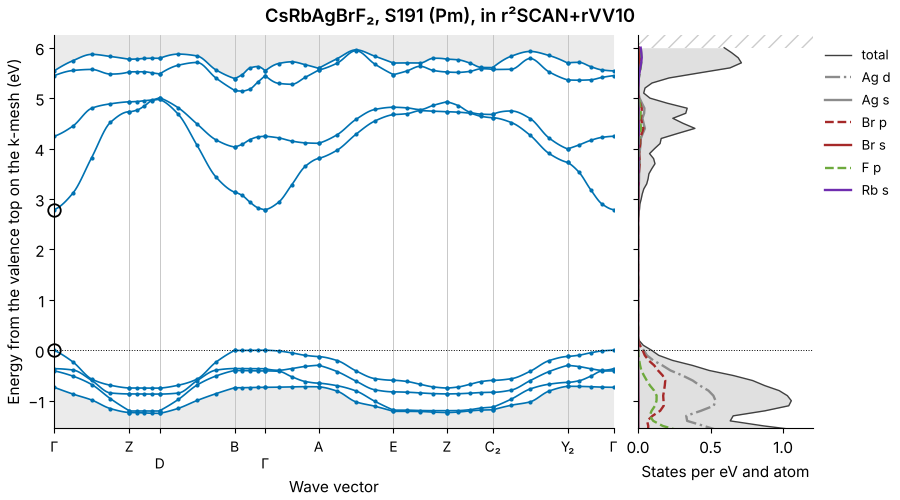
Bands and density of states of S191, in its cell of 12 atoms. The gap is 2.79 eV and direct. The valence top lies at Γ with most weight on Ag d, and the conduction bottom at Γ with most on Ag s. Dots are calculated levels and lines join them in order of energy; only 8 bands round the valence top were kept, and any others lie in the grey areas. Rings mark the band edges. The density of states is known only up to 6.0 eV, and is hatched above.

S208, an ordered state, has 18 atoms in the cell that was calculated.
Relaxed:
P1; a 3.929, b 10.894, c 11.793, α 111.2, β 90.2, γ 99.8
Cs 0.295 0.648 0.050
Cs 0.290 0.641 0.380
Cs 0.291 0.645 0.715
Rb 0.953 0.986 0.995
Rb 0.957 0.985 0.330
Rb 0.954 0.982 0.660
Ag 0.537 0.251 0.914
Ag 0.584 0.251 0.250
Ag 0.627 0.253 0.588
Br 0.120 0.329 0.776
Br 0.009 0.330 0.107
Br 0.224 0.329 0.445
F 0.828 0.722 0.907
F 0.468 0.023 0.840
F 0.828 0.721 0.241
F 0.472 0.021 0.174
F 0.827 0.718 0.572
F 0.478 0.024 0.509
Cs has 6 Br/F at 2.87–3.75 Å (uncounted ones from 3.72); Rb has 6 Br/F at 2.64–3.46 Å; Ag has 3 or 5 Br/F at 2.29–3.07 Å.
By those neighbours, the Cs polyhedra share corners, edges and faces with one another and form sheets; the Rb polyhedra share corners and edges with one another and form sheets; the Ag polyhedra share corners and edges with one another and form sheets. All the bonds between cations and anions together form a three-dimensional network.
Volume 25.71 Å³/atom. Energy +21.4 meV/atom above DFT's lowest, where the learned potential had +13.1 above its own lowest of these.
On the final k-mesh, 6×3×2, the largest force is 0.030 eV/Å.
The gap is 2.28 eV, and the smallest direct one 2.47 eV.
The valence top lies at Y, and is 50% Br p and 48% Ag d. Its inverse masses along x, y and z are 1.54, 0.14 and 0.82 per electron mass.
The conduction bottom lies at Γ, and is 36% Ag s, 27% Br s, 7% Br p, 6% F p and 5% Rb s. Its inverse masses along x, y and z are 3.25, 1.30 and 3.22 per electron mass.
The relaxation and the bands in r²SCAN+rVV10 took 3.24 CPU core-hours.
In our DFT code, on that code's own k-mesh, r²SCAN without rVV10 gives a gap of 2.34 eV and the hybrid with 35.6% exact exchange 4.97 eV. That share is 1/ε∞, with ε∞ = 2.81 from r²SCAN's linear response for a separately relaxed structure of the compound. Adding the shift gives 4.92 eV.
The r²SCAN and hybrid runs together took 1.72 CPU core-hours.

S227, an ordered state of polymorph S107, has 24 atoms in the cell that was calculated.
Relaxed:
P1; a 7.871, b 8.723, c 10.498, α 81.2, β 71.4, γ 63.3
Cs 0.198 0.989 0.554
Cs 0.454 0.486 0.552
Cs 0.697 0.990 0.563
Cs 0.179 0.232 0.908
Rb 0.427 0.736 0.901
Rb 0.677 0.234 0.912
Rb 0.936 0.726 0.901
Rb 0.937 0.488 0.572
Ag 0.460 0.969 0.170
Ag 0.684 0.484 0.176
Ag 0.934 0.982 0.181
Ag 0.183 0.484 0.182
Br 0.816 0.728 0.262
Br 0.960 0.235 0.275
Br 0.315 0.736 0.249
Br 0.472 0.227 0.264
F 0.028 0.974 0.952
F 0.546 0.735 0.635
F 0.290 0.489 0.952
F 0.791 0.243 0.647
F 0.555 0.972 0.941
F 0.040 0.726 0.634
F 0.773 0.492 0.948
F 0.279 0.246 0.630
Cs has 6 or 7 Br/F at 2.76–4.02 Å (uncounted ones from 3.76); Rb has 6 Br/F at 2.63–4.00 Å (uncounted ones from 3.73); Ag has 4 or 5 Br/F at 2.27–3.18 Å (uncounted ones from 3.22).
By those neighbours, the Cs polyhedra share corners, edges and faces with one another and form a three-dimensional network; the Rb polyhedra share corners and edges with one another and form a three-dimensional network; the Ag polyhedra share corners and edges with one another and form sheets. All the bonds between cations and anions together form a three-dimensional network.
Volume 25.42 Å³/atom. Energy +19.7 meV/atom above DFT's lowest, where the learned potential had +13.6 above its own lowest of these.
On the final k-mesh, 4×3×3, the largest force is 0.021 eV/Å.
The gap is 2.55 eV, and direct to within 0.005 eV.
The valence top lies at X, and is 48% Ag d, 45% Br p and 4% F p. Its inverse masses along x, y and z are 0.98, 0.61 and 0.01 per electron mass.
The conduction bottom lies at Γ, and is 31% Ag s, 25% Br s, 12% Br p, 8% Ag d and 6% Cs s. Its inverse masses along x, y and z are 2.94, 3.39 and 1.04 per electron mass.
The relaxation and the bands in r²SCAN+rVV10 took 90.88 CPU core-hours.
In our DFT code, on that code's own k-mesh, r²SCAN without rVV10 gives a gap of 2.61 eV and the hybrid with 35.6% exact exchange 5.24 eV. That share is 1/ε∞, with ε∞ = 2.81 from r²SCAN's linear response for a separately relaxed structure of the compound. Adding the shift gives 5.18 eV.
The r²SCAN and hybrid runs together took 2.54 CPU core-hours.

S265, an ordered state, has 12 atoms in the cell that was calculated.
Relaxed:
Cm; a 13.421, b 4.363, c 10.691, α 90.0, β 93.9, γ 90.0
Cs 2a 0.679 0.000 0.401
Cs 2a 0.524 0.000 0.771
Rb 2a 0.591 0.500 0.097
Rb 2a 0.840 0.500 0.043
Ag 2a 0.908 0.500 0.372
Ag 2a 0.789 0.000 0.798
Br 2a 0.739 0.500 0.674
Br 2a 0.960 0.000 0.502
F 2a 0.696 0.000 0.976
F 2a 0.755 0.500 0.264
F 2a 0.937 0.000 0.916
F 2a 0.508 0.000 0.202
Cs has 8 Br/F at 2.85–3.90 Å; Rb has 6 F at 2.70–2.97 Å; Ag has 4 Br/F at 2.29–2.66 Å.
By those neighbours, the Cs polyhedra share corners, edges and faces with one another and form sheets; the Rb polyhedra share corners, edges and faces with one another and form sheets; the Ag polyhedra share corners with one another and form chains. All the bonds between cations and anions together form a three-dimensional network.
Volume 26.03 Å³/atom. Energy +20.3 meV/atom above DFT's lowest, where the learned potential had +14.8 above its own lowest of these.
On the final k-mesh, 6×4×2, the largest force is 0.012 eV/Å.
The gap is 2.94 eV, and the smallest direct one 2.95 eV.
The valence top lies at Y_2, and is 59% Ag d, 36% Br p and 4% F p. Its inverse masses along x, y and z are 0.03, 1.44 and 0.01 per electron mass.
The conduction bottom lies at Γ, and is 25% Ag s, 22% Cs s, 18% Br s, 12% Rb s and 7% F p. Its inverse masses along x, y and z are 2.19, 2.82 and 1.87 per electron mass.
The relaxation and the bands in r²SCAN+rVV10 took 4.56 CPU core-hours.
In our DFT code, on that code's own k-mesh, r²SCAN without rVV10 gives a gap of 3.02 eV and the hybrid with 35.6% exact exchange 5.79 eV. That share is 1/ε∞, with ε∞ = 2.81 from r²SCAN's linear response for a separately relaxed structure of the compound. Adding the shift gives 5.71 eV.
The r²SCAN and hybrid runs together took 0.36 CPU core-hours.

S270, an ordered state of polymorph S180, has 48 atoms in the cell that was calculated.
Relaxed:
P1; a 7.885, b 8.757, c 20.342, α 99.3, β 90.3, γ 116.7
Cs 0.997 0.021 0.490
Cs 0.400 0.304 0.156
Cs 0.506 0.026 0.490
Cs 0.766 0.527 0.493
Cs 0.974 0.968 0.990
Cs 0.419 0.350 0.657
Cs 0.484 0.975 0.992
Cs 0.744 0.475 0.994
Rb 0.652 0.803 0.162
Rb 0.258 0.528 0.497
Rb 0.157 0.810 0.162
Rb 0.906 0.309 0.165
Rb 0.671 0.850 0.661
Rb 0.236 0.478 0.996
Rb 0.176 0.856 0.662
Rb 0.924 0.354 0.665
Ag 0.808 0.618 0.297
Ag 0.066 0.121 0.298
Ag 0.308 0.620 0.299
Ag 0.567 0.124 0.297
Ag 0.835 0.668 0.797
Ag 0.081 0.169 0.799
Ag 0.335 0.670 0.798
Ag 0.582 0.174 0.799
Br 0.659 0.886 0.333
Br 0.483 0.387 0.336
Br 0.158 0.883 0.334
Br 0.987 0.387 0.340
Br 0.684 0.940 0.833
Br 0.508 0.443 0.837
Br 0.184 0.937 0.833
Br 0.011 0.440 0.839
F 0.603 0.730 0.029
F 0.795 0.572 0.182
F 0.358 0.242 0.016
F 0.023 0.059 0.183
F 0.128 0.742 0.029
F 0.280 0.574 0.185
F 0.884 0.249 0.032
F 0.540 0.062 0.183
F 0.626 0.782 0.528
F 0.814 0.619 0.682
F 0.381 0.293 0.517
F 0.042 0.106 0.684
F 0.151 0.793 0.529
F 0.298 0.619 0.683
F 0.904 0.299 0.533
F 0.559 0.109 0.684
Cs has 6 Br/F at 2.79–3.88 Å (uncounted ones from 3.77); Rb has 5 or 6 Br/F at 2.66–3.94 Å (uncounted ones from 3.72); Ag has 5 Br/F at 2.30–3.16 Å.
By those neighbours, the Cs polyhedra share corners, edges and faces with one another and form a three-dimensional network; the Rb polyhedra share corners and edges with one another and form a three-dimensional network; the Ag polyhedra share corners and edges with one another and form sheets. All the bonds between cations and anions together form a three-dimensional network.
Volume 25.69 Å³/atom. Energy +23.2 meV/atom above DFT's lowest, where the learned potential had +15.0 above its own lowest of these.
On the final k-mesh, 4×3×2, the largest force is 0.020 eV/Å.
The gap is 2.33 eV, and direct.
The valence top lies at k = (0.000, 0.000, 0.000) in the calculated cell's axes, and is 49% Ag d and 46% Br p. Its inverse masses along x, y and z are 1.31, 0.97 and 0.00 per electron mass.
The conduction bottom lies at k = (0.000, 0.000, 0.000) in the calculated cell's axes, and is 34% Ag s, 26% Br s, 9% Br p, 8% Ag d and 6% Cs s. Its inverse masses along x, y and z are 3.14, 3.52 and 0.94 per electron mass.
The relaxation and the bands in r²SCAN+rVV10 took 88.18 CPU core-hours.
In our DFT code, on that code's own k-mesh, r²SCAN without rVV10 gives a gap of 2.39 eV and the hybrid with 35.6% exact exchange 5.01 eV. That share is 1/ε∞, with ε∞ = 2.81 from r²SCAN's linear response for a separately relaxed structure of the compound. Adding the shift gives 4.95 eV.

S319, an ordered state, has 24 atoms in the cell that was calculated.
Relaxed:
Pc; a 18.845, b 4.049, c 7.952, α 90.0, β 96.6, γ 90.0
Cs 2a 0.259 0.500 0.646
Cs 2a 0.581 0.500 0.732
Rb 2a 0.425 0.000 0.941
Rb 2a 0.740 0.006 0.025
Ag 2a 0.884 0.507 0.817
Ag 2a 0.063 0.019 0.082
Br 2a 0.916 0.915 0.078
Br 2a 0.085 0.588 0.846
F 2a 0.286 0.001 0.903
F 2a 0.430 0.500 0.693
F 2a 0.596 0.000 0.986
F 2a 0.757 0.501 0.780
Cs has 6 or 7 Br/F at 2.82–3.85 Å; Rb has 5 or 6 Br/F at 2.61–3.30 Å (uncounted ones from 3.20); Ag has 4 or 5 Br/F at 2.38–3.18 Å (uncounted ones from 3.22).
By those neighbours, the Cs polyhedra share corners, edges and faces with one another and form sheets; the Rb polyhedra share corners and edges with one another and form sheets; the Ag polyhedra share corners and edges with one another and form sheets. All the bonds between cations and anions together form a three-dimensional network.
Volume 25.11 Å³/atom. Energy +28.8 meV/atom above DFT's lowest, where the learned potential had +17.3 above its own lowest of these.
On the final k-mesh, 6×3×2, the largest force is 0.039 eV/Å.
The gap is 1.83 eV, and direct to within 0.005 eV.
The valence top lies at Γ, and is 48% Ag d and 48% Br p. Its inverse masses along x, y and z are 0.03, 2.09 and 1.31 per electron mass.
The conduction bottom lies at Γ, and is 32% Ag s, 28% Br s, 13% Ag d, 12% Br p and 5% F p. Its inverse masses along x, y and z are 0.26, 3.07 and 3.46 per electron mass.
The relaxation and the bands in r²SCAN+rVV10 took 1789 s on 60 CPU cores (AMD EPYC).
In our DFT code, on that code's own k-mesh, r²SCAN without rVV10 gives a gap of 1.88 eV and the hybrid with 35.6% exact exchange 4.41 eV. That share is 1/ε∞, with ε∞ = 2.81 from r²SCAN's linear response for a separately relaxed structure of the compound. Adding the shift gives 4.36 eV.

S323, an ordered state, has 24 atoms in the cell that was calculated.
Relaxed:
P1; a 4.061, b 7.940, c 18.786, α 84.6, β 89.2, γ 89.9
Cs 0.778 0.115 0.579
Cs 0.790 0.184 0.251
Cs 0.778 0.612 0.579
Cs 0.792 0.690 0.250
Rb 0.266 0.328 0.742
Rb 0.281 0.898 0.424
Rb 0.279 0.827 0.738
Rb 0.282 0.401 0.418
Ag 0.409 0.677 0.051
Ag 0.752 0.552 0.887
Ag 0.807 0.147 0.029
Ag 0.765 0.047 0.885
Br 0.296 0.974 0.099
Br 0.361 0.288 0.920
Br 0.881 0.461 0.077
Br 0.176 0.792 0.914
F 0.771 0.574 0.760
F 0.276 0.860 0.595
F 0.780 0.150 0.429
F 0.288 0.927 0.286
F 0.771 0.072 0.760
F 0.276 0.359 0.600
F 0.780 0.646 0.430
F 0.290 0.432 0.279
Cs has 5 or 8 Br/F at 2.79–4.02 Å (uncounted ones from 3.40); Rb has 5 or 6 Br/F at 2.58–3.35 Å (uncounted ones from 3.21); Ag has 4 or 5 Br/F at 2.33–3.15 Å (uncounted ones from 3.20).
By those neighbours, the Cs polyhedra share corners, edges and faces with one another and form sheets; the Rb polyhedra share corners and edges with one another and form sheets; the Ag polyhedra share corners and edges with one another and form sheets. All the bonds between cations and anions together form a three-dimensional network.
Volume 25.13 Å³/atom. Energy +25.9 meV/atom above DFT's lowest, where the learned potential had +17.4 above its own lowest of these.
On the final k-mesh, 6×3×2, the largest force is 0.036 eV/Å.
The gap is 1.77 eV, and direct to within 0.005 eV.
The valence top lies at Γ, and is 53% Br p and 46% Ag d. Its inverse masses along x, y and z are 1.46, 0.45 and 0.00 per electron mass.
The conduction bottom lies at Γ, and is 28% Ag s, 22% Br s, 21% Br p, 16% Ag d and 5% F p. Its inverse masses along x, y and z are 2.79, 2.80 and 0.15 per electron mass.
The relaxation and the bands in r²SCAN+rVV10 took 49.12 CPU core-hours.
In our DFT code, on that code's own k-mesh, r²SCAN without rVV10 gives a gap of 1.82 eV and the hybrid with 35.6% exact exchange 4.32 eV. That share is 1/ε∞, with ε∞ = 2.81 from r²SCAN's linear response for a separately relaxed structure of the compound. Adding the shift gives 4.27 eV.
The r²SCAN and hybrid runs together took 0.56 CPU core-hours.

S326, an ordered state, has 24 atoms in the cell that was calculated.
Relaxed:
P1; a 4.080, b 7.956, c 18.792, α 82.5, β 86.9, γ 89.9
Cs 0.224 0.149 0.751
Cs 0.306 0.247 0.420
Cs 0.224 0.644 0.747
Cs 0.306 0.748 0.421
Rb 0.767 0.448 0.576
Rb 0.840 0.045 0.259
Rb 0.766 0.949 0.581
Rb 0.855 0.549 0.259
Ag 0.394 0.852 0.109
Ag 0.678 0.013 0.963
Ag 0.373 0.348 0.114
Ag 0.187 0.494 0.969
Br 0.984 0.107 0.082
Br 0.210 0.834 0.919
Br 0.790 0.601 0.083
Br 0.685 0.344 0.907
F 0.732 0.406 0.714
F 0.269 0.200 0.570
F 0.810 0.503 0.403
F 0.354 0.804 0.236
F 0.731 0.907 0.721
F 0.269 0.702 0.571
F 0.811 0.002 0.402
F 0.352 0.302 0.239
Cs has 5 or 8 Br/F at 2.78–4.12 Å (uncounted ones from 3.36); Rb has 5 or 6 Br/F at 2.58–3.31 Å (uncounted ones from 3.21); Ag has 4 Br/F at 2.34–3.14 Å (uncounted ones from 3.22).
By those neighbours, the Cs polyhedra share corners, edges and faces with one another and form sheets; the Rb polyhedra share corners and edges with one another and form sheets; the Ag polyhedra share corners with one another and form sheets. All the bonds between cations and anions together form a three-dimensional network.
Volume 25.16 Å³/atom. Energy +24.8 meV/atom above DFT's lowest, where the learned potential had +17.4 above its own lowest of these.
On the final k-mesh, 6×3×2, the largest force is 0.027 eV/Å.
The gap is 1.69 eV, and direct to within 0.005 eV.
The valence top lies at Γ, and is 53% Br p and 46% Ag d. Its inverse masses along x, y and z are 1.55, 0.49 and 0.00 per electron mass.
The conduction bottom lies at Γ, and is 28% Ag s, 22% Br s, 21% Br p, 16% Ag d and 5% F p. Its inverse masses along x, y and z are 2.65, 2.82 and 0.16 per electron mass.
The relaxation and the bands in r²SCAN+rVV10 took 2234 s on 60 CPU cores (Intel(R) Xeon(R) Processor).
In our DFT code, on that code's own k-mesh, r²SCAN without rVV10 gives a gap of 1.74 eV and the hybrid with 35.6% exact exchange 4.23 eV. That share is 1/ε∞, with ε∞ = 2.81 from r²SCAN's linear response for a separately relaxed structure of the compound. Adding the shift gives 4.19 eV.

S331, an ordered state, has 24 atoms in the cell that was calculated.
Relaxed:
P1; a 4.028, b 7.984, c 18.859, α 90.6, β 96.1, γ 90.0
Cs 0.939 0.007 0.571
Cs 0.776 0.000 0.249
Cs 0.939 0.507 0.571
Cs 0.788 0.500 0.249
Rb 0.511 0.259 0.729
Rb 0.362 0.254 0.415
Rb 0.523 0.759 0.729
Rb 0.362 0.754 0.415
Ag 0.668 0.244 0.053
Ag 0.084 0.014 0.873
Ag 0.696 0.744 0.052
Ag 0.095 0.514 0.874
Br 0.111 0.000 0.073
Br 0.688 0.267 0.904
Br 0.274 0.500 0.073
Br 0.522 0.767 0.904
F 0.024 0.010 0.747
F 0.446 0.257 0.586
F 0.865 0.005 0.420
F 0.295 0.250 0.276
F 0.026 0.510 0.747
F 0.446 0.757 0.586
F 0.865 0.504 0.420
F 0.295 0.751 0.276
Cs has 6 or 7 Br/F at 2.82–4.04 Å; Rb has 5 or 6 Br/F at 2.61–3.30 Å (uncounted ones from 3.19); Ag has 4 or 5 Br/F at 2.38–3.17 Å (uncounted ones from 3.17).
By those neighbours, the Cs polyhedra share corners, edges and faces with one another and form sheets; the Rb polyhedra share corners and edges with one another and form sheets; the Ag polyhedra share corners and edges with one another and form sheets. All the bonds between cations and anions together form a three-dimensional network.
Volume 25.13 Å³/atom. Energy +29.2 meV/atom above DFT's lowest, where the learned potential had +17.7 above its own lowest of these.
On the final k-mesh, 6×3×2, the largest force is 0.039 eV/Å.
The gap is 1.80 eV, and direct to within 0.005 eV.
The valence top lies at Γ, and is 48% Ag d and 48% Br p. Its inverse masses along x, y and z are 2.17, 1.38 and 0.02 per electron mass.
The conduction bottom lies at Γ, and is 33% Ag s, 28% Br s, 12% Ag d, 12% Br p and 5% F p. Its inverse masses along x, y and z are 3.10, 3.57 and 0.22 per electron mass.
The relaxation and the bands in r²SCAN+rVV10 took 75.2 CPU core-hours.
In our DFT code, on that code's own k-mesh, r²SCAN without rVV10 gives a gap of 1.85 eV and the hybrid with 35.6% exact exchange 4.39 eV. That share is 1/ε∞, with ε∞ = 2.81 from r²SCAN's linear response for a separately relaxed structure of the compound. Adding the shift gives 4.34 eV.
The r²SCAN and hybrid runs together took 1.5 CPU core-hours.

S376, an ordered state, has 36 atoms in the cell that was calculated.
Relaxed:
P1; a 4.021, b 11.980, c 18.804, α 83.9, β 89.9, γ 90.0
Cs 0.017 0.533 0.423
Cs 0.017 0.480 0.745
Cs 0.017 0.200 0.422
Cs 0.016 0.146 0.745
Cs 0.017 0.867 0.423
Cs 0.016 0.813 0.746
Rb 0.517 0.726 0.264
Rb 0.517 0.674 0.578
Rb 0.516 0.393 0.263
Rb 0.517 0.341 0.579
Rb 0.520 0.060 0.263
Rb 0.517 0.007 0.578
Ag 0.544 0.444 0.940
Ag 0.987 0.915 0.119
Ag 0.483 0.117 0.941
Ag 0.053 0.587 0.118
Ag 0.520 0.782 0.939
Ag 0.012 0.252 0.119
Br 0.114 0.616 0.920
Br 0.529 0.756 0.088
Br 0.006 0.284 0.919
Br 0.597 0.425 0.088
Br 0.929 0.954 0.920
Br 0.422 0.088 0.088
F 0.013 0.895 0.245
F 0.517 0.702 0.408
F 0.017 0.508 0.573
F 0.518 0.651 0.718
F 0.023 0.564 0.245
F 0.517 0.369 0.407
F 0.017 0.175 0.573
F 0.516 0.318 0.718
F 0.017 0.230 0.246
F 0.517 0.036 0.407
F 0.017 0.842 0.573
F 0.516 0.984 0.718
Cs has 6 or 7 Br/F at 2.81–3.85 Å; Rb has 5 or 6 Br/F at 2.61–3.29 Å (uncounted ones from 3.18); Ag has 4 or 5 Br/F at 2.38–3.17 Å (uncounted ones from 3.15).
By those neighbours, the Cs polyhedra share corners, edges and faces with one another and form sheets; the Rb polyhedra share corners and edges with one another and form sheets; the Ag polyhedra share corners and edges with one another and form sheets. All the bonds between cations and anions together form a three-dimensional network.
Volume 25.02 Å³/atom. Energy +30.0 meV/atom above DFT's lowest, where the learned potential had +19.1 above its own lowest of these.
On the final k-mesh, 6×2×2, the largest force is 0.046 eV/Å.
The gap is 1.64 eV, and the smallest direct one 1.95 eV.
The valence top lies at k = (0.000, 0.500, 0.500) in the calculated cell's axes, and is 50% Br p and 49% Ag d. Its inverse masses along x, y and z are 2.60, 1.49 and 0.00 per electron mass.
The conduction bottom lies at k = (0.000, 0.000, 0.000) in the calculated cell's axes, and is 38% Ag s, 31% Br s, 8% Br p, 6% F p and 6% Ag d. Its inverse masses along x, y and z are 3.40, 3.64 and 0.24 per electron mass.
The relaxation and the bands in r²SCAN+rVV10 took 31.03 CPU core-hours.
In our DFT code, on that code's own k-mesh, r²SCAN without rVV10 gives a gap of 1.69 eV and the hybrid with 35.6% exact exchange 4.26 eV. That share is 1/ε∞, with ε∞ = 2.81 from r²SCAN's linear response for a separately relaxed structure of the compound. Adding the shift gives 4.21 eV.
